# The electronic structure of MoXeO3, state by state

The nominal charges in MoXeO3 are Mo +4, Xe +2 and O -2. A search with a learned interatomic potential found its low states, of which a few were chosen to stand for the rest. The states were relaxed in DFT (VASP 6.6.1, r²SCAN+rVV10, PAW, a cutoff of 600 eV, no spin-orbit coupling and no U), keeping their symmetry. They were picked by the potential's energies, as the lowest states of the close polymorphs and of some unlike ones, so some low states are left out. The relaxations used a coarser k-mesh than the final energies and bands. Spins started parallel, so other magnetic orders weren't tried here. A structure is given by its space group, its conventional cell in Å and degrees, and one atom of each site, with its Wyckoff position and fractional coordinates. Wave vectors and meshes refer to the primitive cell that was calculated, which isn't always the one printed. An atom's neighbours are those within 1.2 times the distance of its nearest, with each distance scaled by the two atoms' covalent radii, and any within the sum of those radii.

S1, an ordered state, has 30 atoms in the cell that was calculated.
Its relaxation, from the learned potential's structure, with the volume in Å³/atom, the pressure in GPa, the largest force in eV/Å and the energy in meV/atom above the last step's:
21.724 +0.35 0.442 +8.59
21.344 +0.65 0.453 +8.48
21.535 +0.09 0.199 +6.39
21.178 +0.37 0.070 +6.35
21.539 -0.06 0.048 +5.75
21.480 -0.01 0.012 +5.72
21.480 -0.09 0.137 +0.84
21.835 -0.29 0.135 +1.01
21.489 +0.04 0.073 +0.05
21.447 +0.03 0.013 0.00
Relaxed:
P21/m; a 3.929, b 11.026, c 14.857, α 90.0, β 91.1, γ 90.0
Mo 4f 0.927 0.415 0.097
Mo 2e 0.071 0.250 0.901
Xe 2e 0.995 0.250 0.424
Xe 4f 0.510 0.432 0.639
O 4f 0.979 0.408 0.208
O 2e 0.017 0.250 0.789
O 4f 0.484 0.416 0.082
O 2e 0.514 0.250 0.915
O 2e 0.003 0.250 0.057
O 4f 0.996 0.417 0.937
Mo has 4 O at 1.67–1.94 Å.
By those neighbours, the Mo polyhedra share corners with one another and form chains; no two Xe share an anion. All the bonds between cations and anions together form isolated groups and chains.

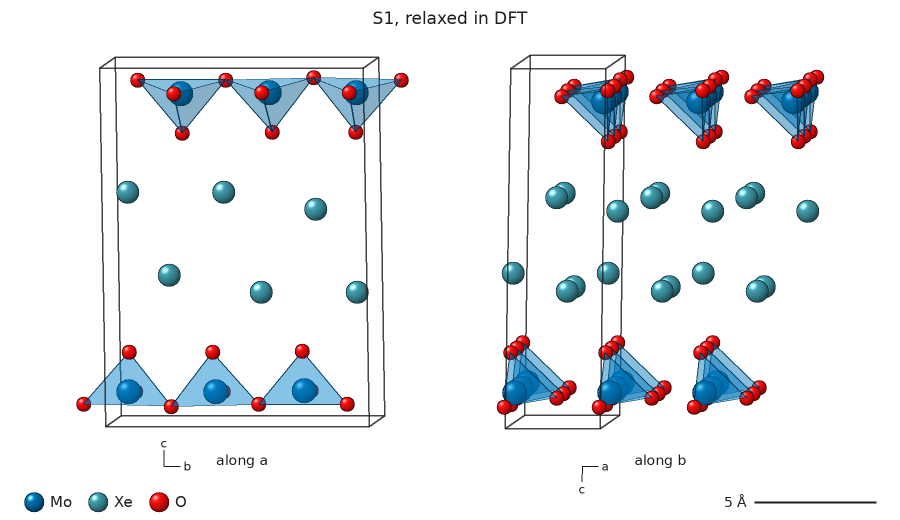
S1, relaxed in DFT, seen along a (left) and along b (right), with its conventional cell outlined. Polyhedra are drawn round Mo.

Volume 21.45 Å³/atom. Energy +3.6 meV/atom above DFT's lowest, where the learned potential had 0.0 above its own lowest of these.
On the final k-mesh, 6×2×2, the largest force is 0.010 eV/Å.
The gap is 1.14 eV, and direct.
The valence top lies at Γ, and is 100% Xe p. Its inverse masses along x, y and z are 2.29, 0.08 and 0.01 per electron mass.
The conduction bottom lies at B, and is 66% Mo d and 30% O p, 2-fold degenerate or nearly so. Its inverse masses along x, y and z, as a mean over those bands, are 1.62, 1.00 and 0.01 per electron mass.
The relaxation and the bands in r²SCAN+rVV10 took 4185 s on 60 CPU cores (Intel(R) Xeon(R) Processor).
In our DFT code, on that code's own k-mesh, r²SCAN without rVV10 gives a gap of 1.15 eV and the hybrid with 29.2% exact exchange 3.01 eV. That share is 1/ε∞, with ε∞ = 3.42 from r²SCAN's linear response for S206, since this one's own ε∞ wasn't calculated. Adding the shift gives 3.00 eV.
The bands nearest the valence top, in eV from it:
Γ: -0.47 -0.41 -0.27 -0.26 -0.21 -0.18 -0.17 0.00 1.15 1.15 1.43 1.43 1.74 1.76 2.60 2.68
Z: -0.63 -0.63 -0.39 -0.39 -0.22 -0.22 -0.04 -0.04 1.38 1.38 1.41 1.41 1.85 1.85 2.49 2.49
D: -0.63 -0.63 -0.39 -0.39 -0.22 -0.22 -0.04 -0.04 1.38 1.38 1.41 1.41 1.86 1.86 2.48 2.48
B: -0.47 -0.41 -0.27 -0.27 -0.21 -0.18 -0.17 0.00 1.14 1.15 1.43 1.43 1.74 1.76 2.61 2.68
A: -0.94 -0.92 -0.85 -0.83 -0.82 -0.73 -0.66 -0.62 2.40 2.40 2.40 2.46 2.66 2.71 3.07 3.09
E: -0.93 -0.93 -0.83 -0.83 -0.78 -0.78 -0.51 -0.51 2.33 2.33 2.77 2.77 2.85 2.85 3.10 3.10
C_2: -0.94 -0.94 -0.81 -0.81 -0.77 -0.77 -0.51 -0.51 2.33 2.33 2.77 2.77 2.86 2.86 3.10 3.10
Y_2: -0.93 -0.91 -0.83 -0.81 -0.81 -0.73 -0.66 -0.63 2.40 2.40 2.40 2.46 2.66 2.71 3.07 3.09
0.5 of the way from Γ to Z: -0.52 -0.45 -0.38 -0.30 -0.25 -0.19 -0.10 -0.01 1.21 1.23 1.44 1.59 1.62 1.88 2.54 2.59
0.5 of the way from Z to D: -0.63 -0.63 -0.39 -0.39 -0.22 -0.22 -0.04 -0.04 1.38 1.38 1.41 1.41 1.85 1.85 2.48 2.48
0.5 of the way from D to B: -0.52 -0.45 -0.38 -0.30 -0.25 -0.19 -0.10 -0.01 1.21 1.23 1.44 1.59 1.62 1.88 2.54 2.59
0.5 of the way from B to Γ: -0.47 -0.41 -0.27 -0.27 -0.21 -0.18 -0.17 0.00 1.14 1.15 1.43 1.43 1.74 1.76 2.60 2.68
0.5 of the way from Γ to A: -0.92 -0.91 -0.89 -0.88 -0.72 -0.71 -0.39 -0.35 1.90 1.96 1.98 1.99 2.10 2.11 2.67 2.71
0.5 of the way from A to E: -0.97 -0.86 -0.86 -0.84 -0.82 -0.74 -0.58 -0.55 2.32 2.36 2.64 2.68 2.69 2.75 2.93 3.04
0.5 of the way from E to Z: -0.97 -0.97 -0.73 -0.73 -0.70 -0.70 -0.49 -0.49 2.07 2.07 2.10 2.10 2.13 2.13 2.63 2.63
0.5 of the way from Z to C_2: -0.97 -0.97 -0.72 -0.72 -0.70 -0.70 -0.49 -0.49 2.07 2.07 2.10 2.10 2.13 2.13 2.63 2.63
0.5 of the way from C_2 to Y_2: -0.97 -0.85 -0.84 -0.82 -0.81 -0.73 -0.58 -0.56 2.32 2.36 2.64 2.68 2.69 2.75 2.93 3.04
0.5 of the way from Y_2 to Γ: -0.92 -0.91 -0.89 -0.88 -0.72 -0.70 -0.39 -0.35 1.90 1.96 1.98 1.99 2.10 2.11 2.67 2.71
The density of states per eV and atom, smeared by 0.1 eV, against the energy in eV from the valence top. An orbital's share counts only what lies in the atoms' spheres. Energies with no states are left out. Columns: total, O p, Mo d, Xe p.
-7.4: 0.16 0.08 0.04 0.00
-7.2: 0.39 0.20 0.10 0.00
-7.0: 0.53 0.27 0.13 0.00
-6.8: 0.62 0.31 0.15 0.00
-6.6: 0.56 0.28 0.14 0.00
-6.4: 0.50 0.25 0.13 0.00
-6.2: 0.43 0.21 0.09 0.00
-6.0: 0.38 0.18 0.08 0.00
-5.8: 0.36 0.18 0.07 0.00
-5.6: 0.43 0.21 0.09 0.00
-5.4: 0.51 0.26 0.11 0.00
-5.2: 0.67 0.34 0.15 0.00
-5.0: 0.83 0.43 0.18 0.00
-4.8: 0.73 0.37 0.16 0.00
-4.6: 0.64 0.33 0.15 0.00
-4.4: 0.58 0.30 0.13 0.00
-4.2: 0.69 0.37 0.14 0.00
-4.0: 0.84 0.47 0.16 0.00
-3.8: 0.55 0.32 0.07 0.00
-3.6: 0.39 0.24 0.03 0.00
-3.4: 0.32 0.20 0.03 0.00
-3.2: 0.86 0.57 0.05 0.01
-3.0: 0.84 0.57 0.04 0.01
-2.8: 0.82 0.56 0.02 0.02
-2.6: 0.94 0.67 0.02 0.02
-2.4: 1.10 0.78 0.02 0.02
-2.2: 0.97 0.60 0.01 0.10
-2.0: 0.98 0.40 0.01 0.28
-1.8: 1.08 0.39 0.01 0.36
-1.6: 0.89 0.33 0.01 0.30
-1.4: 0.45 0.12 0.00 0.20
-1.2: 0.54 0.05 0.00 0.32
-1.0: 0.83 0.03 0.01 0.55
-0.8: 1.01 0.02 0.00 0.70
-0.6: 0.78 0.01 0.00 0.56
-0.4: 0.48 0.00 0.00 0.35
-0.2: 0.24 0.00 0.00 0.18
0.0: 0.08 0.00 0.00 0.06
0.2: 0.01 0.00 0.00 0.00
1.0: 0.02 0.00 0.01 0.00
1.2: 0.06 0.01 0.03 0.00
1.4: 0.17 0.03 0.10 0.00
1.6: 0.23 0.05 0.13 0.00
1.8: 0.34 0.07 0.20 0.00
2.0: 0.20 0.04 0.12 0.00
2.2: 0.34 0.07 0.20 0.00
2.4: 0.52 0.13 0.30 0.00
2.6: 0.46 0.12 0.26 0.00
2.8: 0.70 0.18 0.39 0.00
3.0: 0.93 0.24 0.52 0.00
3.2: 0.96 0.24 0.55 0.00
3.4: 0.55 0.14 0.31 0.00
3.6: 0.18 0.05 0.11 0.00
3.8: 0.05 0.01 0.03 0.00
4.0: 0.15 0.04 0.08 0.00
4.2: 0.14 0.04 0.07 0.00
4.4: 0.04 0.01 0.03 0.00
4.6: 0.03 0.01 0.02 0.00
4.8: 0.18 0.03 0.10 0.00
5.0: 0.17 0.03 0.09 0.00
5.2: 0.17 0.04 0.08 0.00
5.4: 0.39 0.09 0.18 0.00
5.6: 0.34 0.07 0.16 0.00
5.8: 0.35 0.08 0.17 0.00
6.0: 0.15 0.03 0.07 0.00
6.2: 0.21 0.05 0.09 0.00
6.4: 0.38 0.09 0.18 0.00
6.6: 0.23 0.06 0.09 0.00
6.8: 0.20 0.05 0.07 0.00
7.0: 0.18 0.04 0.06 0.00
7.2: 0.30 0.06 0.10 0.00
7.4: 0.39 0.08 0.14 0.00
7.6: 0.45 0.10 0.16 0.00
7.8: 0.26 0.04 0.06 0.00
8.0: 0.35 0.05 0.05 0.00
8.2: 0.49 0.05 0.04 0.01
8.4: 0.43 0.03 0.02 0.01
8.6: 0.44 0.02 0.01 0.01
8.8: 0.47 0.02 0.01 0.02
9.0: 0.36 0.02 0.01 0.01
9.2: 0.45 0.02 0.01 0.02
9.4: 0.38 0.02 0.01 0.01

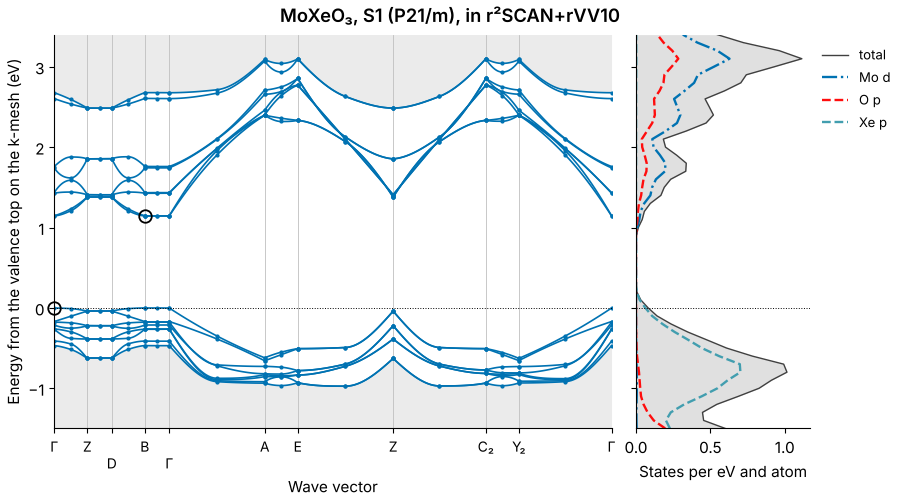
Bands and density of states of S1, in its cell of 30 atoms. The gap is 1.14 eV and direct to within 0.005 eV. The valence top lies at Γ with most weight on Xe p, and the conduction bottom at B with most on Mo d. Dots are calculated levels and lines join them in order of energy; only 16 bands round the valence top were kept, and any others lie in the grey areas. Rings mark the band edges.

S112, an ordered state, has 30 atoms in the cell that was calculated.
Relaxed:
P1; a 5.333, b 8.294, c 18.034, α 88.6, β 84.7, γ 74.6
Mo 0.719 0.769 0.915
Mo 0.932 0.886 0.078
Mo 0.385 0.435 0.915
Mo 0.598 0.555 0.079
Mo 0.052 0.103 0.916
Mo 0.265 0.221 0.079
Xe 0.991 0.629 0.322
Xe 0.503 0.473 0.499
Xe 0.677 0.207 0.299
Xe 0.311 0.793 0.687
Xe 0.198 0.024 0.471
Xe 0.989 0.375 0.681
O 0.878 0.895 0.171
O 0.235 0.738 0.064
O 0.775 0.756 0.822
O 0.417 0.918 0.928
O 0.724 0.745 0.047
O 0.926 0.911 0.945
O 0.543 0.570 0.171
O 0.900 0.405 0.066
O 0.438 0.420 0.822
O 0.083 0.585 0.928
O 0.391 0.413 0.049
O 0.593 0.577 0.945
O 0.208 0.235 0.171
O 0.567 0.071 0.066
O 0.107 0.091 0.823
O 0.748 0.252 0.929
O 0.057 0.079 0.049
O 0.259 0.244 0.946
Mo has 5 O at 1.67–2.16 Å, not counting any longer bonds.
By those neighbours, the Mo polyhedra share corners with one another and form sheets; no two Xe share an anion. All the bonds between cations and anions together form isolated groups and sheets.
Volume 25.52 Å³/atom. Energy +8.5 meV/atom above DFT's lowest, where the learned potential had +6.0 above its own lowest of these.
On the final k-mesh, 5×3×2, the largest force is 0.023 eV/Å.
The gap is 1.56 eV, and direct to within rounding.
The valence top lies at X, and is 99% Xe p. Its inverse masses along x, y and z are 0.06, 0.37 and 0.06 per electron mass.
The conduction bottom lies at Γ, and is 70% Mo d and 27% O p. Its inverse masses along x, y and z are 1.60, 1.55 and 0.00 per electron mass.
The relaxation and the bands in r²SCAN+rVV10 took 1732 s on 60 CPU cores (Intel(R) Xeon(R) Processor).
In our DFT code, on that code's own k-mesh, r²SCAN without rVV10 gives a gap of 1.57 eV and the hybrid with 29.2% exact exchange 3.47 eV. That share is 1/ε∞, with ε∞ = 3.42 from r²SCAN's linear response for S206, since this one's own ε∞ wasn't calculated. Adding the shift gives 3.46 eV.

S2, an ordered state, has 20 atoms in the cell that was calculated.
Its relaxation, from the learned potential's structure, with the volume in Å³/atom, the pressure in GPa, the largest force in eV/Å and the energy in meV/atom above the last step's:
22.403 +0.25 0.465 +2.17
21.956 +0.59 0.458 +2.26
22.239 -0.01 0.057 +0.07
22.196 +0.03 0.006 0.00
Relaxed:
P-1; a 3.931, b 7.322, c 15.520, α 96.2, β 91.1, γ 90.0
Mo 2i 0.573 0.102 0.906
Mo 2i 0.574 0.604 0.906
Xe 2i 0.507 0.779 0.590
Xe 2i 0.013 0.295 0.654
O 2i 0.520 0.071 0.798
O 2i 0.015 0.106 0.919
O 2i 0.496 0.861 0.942
O 2i 0.523 0.586 0.798
O 2i 0.016 0.607 0.920
O 2i 0.495 0.361 0.939
Mo has 4 O at 1.67–1.94 Å.
By those neighbours, the Mo polyhedra share corners with one another and form chains; no two Xe share an anion. All the bonds between cations and anions together form isolated groups and chains.

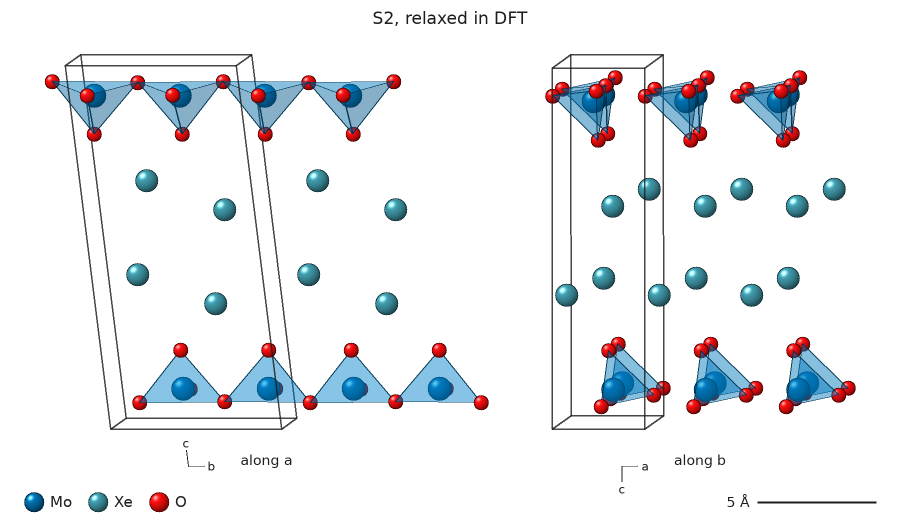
S2, relaxed in DFT, seen along a (left) and along b (right), with its conventional cell outlined. Polyhedra are drawn round Mo.

Volume 22.20 Å³/atom. Energy +4.0 meV/atom above DFT's lowest, where the learned potential had +0.7 above its own lowest of these.
On the final k-mesh, 6×3×2, the largest force is 0.023 eV/Å.
The gap is 1.17 eV, and direct.
The valence top lies at Γ, and is 100% Xe p. Its inverse masses along x, y and z are 2.29, 0.22 and 0.00 per electron mass.
The conduction bottom lies at Γ, and is 66% Mo d and 30% O p, 2-fold degenerate or nearly so. Its inverse masses along x, y and z, as a mean over those bands, are 1.58, 1.03 and 0.00 per electron mass.
The relaxation and the bands in r²SCAN+rVV10 took 1606 s on 16 CPU cores (AMD EPYC).
In our DFT code, on that code's own k-mesh, r²SCAN without rVV10 gives a gap of 1.18 eV and the hybrid with 29.2% exact exchange 3.04 eV. That share is 1/ε∞, with ε∞ = 3.42 from r²SCAN's linear response for S206, since this one's own ε∞ wasn't calculated. Adding the shift gives 3.03 eV.
The bands nearest the valence top, in eV from it:
Γ: -0.83 -0.83 -0.53 -0.45 -0.41 -0.25 -0.10 0.00 1.17 1.17 1.86 1.86 2.48 2.49 2.83 3.06
X: -1.04 -0.97 -0.79 -0.75 -0.27 -0.27 -0.12 -0.11 1.47 1.50 1.61 1.63 2.66 2.70 2.77 2.81
Y: -1.16 -0.99 -0.98 -0.97 -0.95 -0.90 -0.80 -0.72 2.33 2.33 2.66 2.71 3.17 3.17 3.37 3.54
Z: -0.83 -0.83 -0.53 -0.45 -0.41 -0.26 -0.10 0.00 1.17 1.17 1.86 1.86 2.48 2.49 2.83 3.06
R_2: -0.98 -0.98 -0.92 -0.88 -0.78 -0.77 -0.76 -0.72 2.67 2.67 2.72 2.75 2.93 2.94 3.04 3.05
T_2: -1.16 -1.00 -0.99 -0.98 -0.96 -0.87 -0.80 -0.73 2.33 2.33 2.66 2.71 3.17 3.17 3.36 3.54
U_2: -1.03 -0.97 -0.79 -0.75 -0.27 -0.27 -0.12 -0.11 1.47 1.50 1.61 1.63 2.66 2.70 2.77 2.80
V_2: -1.00 -0.98 -0.91 -0.88 -0.77 -0.76 -0.75 -0.72 2.67 2.67 2.71 2.75 2.93 2.94 3.04 3.05
0.5 of the way from Γ to X: -0.89 -0.85 -0.66 -0.63 -0.37 -0.23 -0.14 -0.04 1.32 1.35 1.52 1.83 2.61 2.67 2.81 2.99
0.5 of the way from Y to Γ: -1.33 -1.13 -1.08 -0.97 -0.74 -0.69 -0.63 -0.52 1.91 1.97 2.10 2.10 2.62 2.62 2.86 3.08
0.5 of the way from Γ to Z: -0.83 -0.83 -0.53 -0.45 -0.41 -0.25 -0.10 0.00 1.17 1.17 1.86 1.86 2.48 2.49 2.83 3.06
0.5 of the way from R_2 to Γ: -1.20 -1.12 -1.03 -1.01 -0.75 -0.71 -0.62 -0.58 2.00 2.03 2.06 2.10 2.66 2.80 2.86 3.05
0.5 of the way from Γ to T_2: -1.33 -1.12 -1.08 -0.98 -0.74 -0.70 -0.63 -0.52 1.91 1.97 2.10 2.10 2.62 2.62 2.86 3.09
0.5 of the way from U_2 to Γ: -0.89 -0.84 -0.66 -0.63 -0.37 -0.23 -0.14 -0.04 1.32 1.35 1.52 1.83 2.62 2.67 2.81 3.00
0.5 of the way from Γ to V_2: -1.19 -1.12 -1.03 -1.00 -0.75 -0.71 -0.62 -0.58 2.00 2.03 2.06 2.10 2.66 2.79 2.87 3.05
The density of states per eV and atom, smeared by 0.1 eV, against the energy in eV from the valence top. An orbital's share counts only what lies in the atoms' spheres. Energies with no states are left out. Columns: total, O p, Mo d, Xe p.
-7.4: 0.18 0.09 0.05 0.00
-7.2: 0.37 0.19 0.10 0.00
-7.0: 0.56 0.29 0.14 0.00
-6.8: 0.65 0.33 0.15 0.00
-6.6: 0.53 0.26 0.13 0.00
-6.4: 0.49 0.25 0.13 0.00
-6.2: 0.43 0.21 0.09 0.00
-6.0: 0.38 0.19 0.08 0.00
-5.8: 0.35 0.17 0.07 0.00
-5.6: 0.43 0.21 0.09 0.00
-5.4: 0.54 0.27 0.12 0.00
-5.2: 0.65 0.33 0.15 0.00
-5.0: 0.80 0.42 0.17 0.00
-4.8: 0.74 0.38 0.17 0.00
-4.6: 0.63 0.33 0.15 0.00
-4.4: 0.56 0.30 0.13 0.00
-4.2: 0.66 0.36 0.13 0.00
-4.0: 0.88 0.49 0.16 0.00
-3.8: 0.54 0.32 0.07 0.00
-3.6: 0.40 0.25 0.04 0.00
-3.4: 0.32 0.20 0.03 0.00
-3.2: 0.86 0.57 0.05 0.01
-3.0: 0.83 0.56 0.04 0.01
-2.8: 0.82 0.56 0.02 0.01
-2.6: 0.98 0.70 0.02 0.01
-2.4: 1.06 0.77 0.02 0.01
-2.2: 0.88 0.59 0.01 0.06
-2.0: 0.84 0.40 0.01 0.19
-1.8: 1.13 0.39 0.01 0.39
-1.6: 1.01 0.34 0.01 0.37
-1.4: 0.49 0.11 0.00 0.23
-1.2: 0.49 0.04 0.00 0.29
-1.0: 0.83 0.02 0.00 0.55
-0.8: 1.22 0.02 0.01 0.84
-0.6: 0.89 0.01 0.00 0.64
-0.4: 0.33 0.00 0.00 0.24
-0.2: 0.16 0.00 0.00 0.12
0.0: 0.09 0.00 0.00 0.07
1.0: 0.01 0.00 0.01 0.00
1.2: 0.05 0.01 0.03 0.00
1.4: 0.15 0.03 0.09 0.00
1.6: 0.22 0.05 0.13 0.00
1.8: 0.36 0.08 0.21 0.00
2.0: 0.22 0.05 0.13 0.00
2.2: 0.32 0.07 0.19 0.00
2.4: 0.52 0.13 0.30 0.00
2.6: 0.46 0.12 0.25 0.00
2.8: 0.70 0.18 0.39 0.00
3.0: 0.83 0.21 0.47 0.00
3.2: 1.05 0.26 0.60 0.00
3.4: 0.59 0.15 0.34 0.00
3.6: 0.18 0.05 0.11 0.00
3.8: 0.02 0.01 0.01 0.00
4.0: 0.13 0.04 0.07 0.00
4.2: 0.14 0.04 0.08 0.00
4.4: 0.08 0.02 0.04 0.00
4.6: 0.04 0.01 0.02 0.00
4.8: 0.17 0.03 0.09 0.00
5.0: 0.17 0.03 0.09 0.00
5.2: 0.19 0.04 0.09 0.00
5.4: 0.41 0.09 0.19 0.00
5.6: 0.31 0.07 0.15 0.00
5.8: 0.37 0.08 0.17 0.00
6.0: 0.15 0.03 0.07 0.00
6.2: 0.20 0.04 0.09 0.00
6.4: 0.38 0.09 0.18 0.00
6.6: 0.26 0.06 0.09 0.00
6.8: 0.20 0.05 0.07 0.00
7.0: 0.17 0.03 0.05 0.00
7.2: 0.33 0.06 0.11 0.00
7.4: 0.39 0.08 0.14 0.00
7.6: 0.43 0.10 0.16 0.00
7.8: 0.28 0.05 0.06 0.00
8.0: 0.43 0.05 0.05 0.01

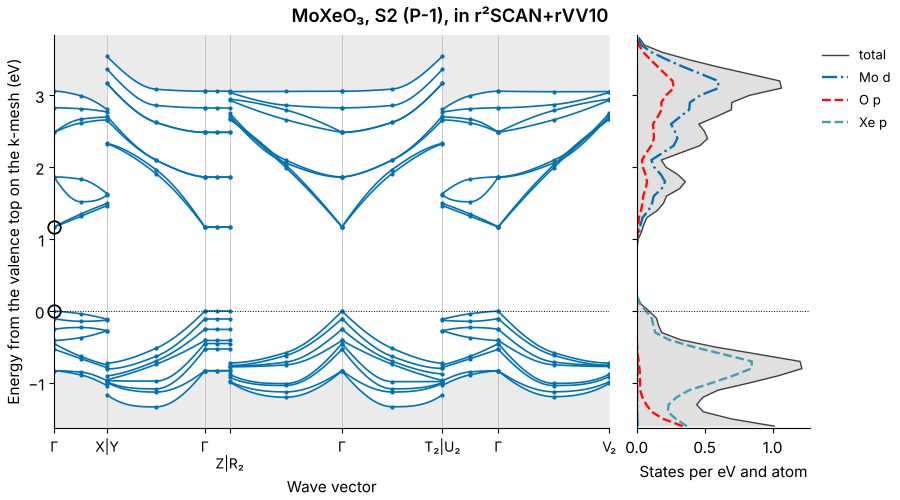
Bands and density of states of S2, in its cell of 20 atoms. The gap is 1.17 eV and direct. The valence top lies at Γ with most weight on Xe p, and the conduction bottom at Γ with most on Mo d. Dots are calculated levels and lines join them in order of energy; only 16 bands round the valence top were kept, and any others lie in the grey areas. Rings mark the band edges.

S206, an ordered state, has 60 atoms in the cell that was calculated.
Its relaxation, from the learned potential's structure, with the volume in Å³/atom, the pressure in GPa, the largest force in eV/Å and the energy in meV/atom above the last step's:
21.007 +0.37 0.445 +2.86
21.335 +0.16 0.444 +2.85
21.206 -0.04 0.127 +0.18
21.177 +0.04 0.035 0.00
Relaxed:
P1; a 7.806, b 11.477, c 15.271, α 72.3, β 78.1, γ 81.6
Mo 0.621 0.058 0.593
Mo 0.346 0.293 0.408
Mo 0.037 0.100 0.590
Mo 0.761 0.333 0.410
Mo 0.954 0.392 0.592
Mo 0.680 0.627 0.408
Mo 0.370 0.434 0.589
Mo 0.094 0.667 0.410
Mo 0.287 0.725 0.592
Mo 0.013 0.960 0.409
Mo 0.703 0.766 0.590
Mo 0.427 0.000 0.411
Xe 0.367 0.235 0.128
Xe 0.529 0.118 0.876
Xe 0.029 0.119 0.876
Xe 0.869 0.235 0.120
Xe 0.546 0.569 0.130
Xe 0.172 0.455 0.874
Xe 0.667 0.452 0.885
Xe 0.048 0.566 0.128
Xe 0.729 0.898 0.121
Xe 0.345 0.788 0.873
Xe 0.845 0.788 0.871
Xe 0.227 0.901 0.121
O 0.600 0.205 0.497
O 0.931 0.036 0.504
O 0.714 0.884 0.645
O 0.475 0.158 0.356
O 0.897 0.303 0.504
O 0.566 0.472 0.496
O 0.439 0.303 0.662
O 0.879 0.257 0.338
O 0.430 0.059 0.665
O 0.868 0.014 0.336
O 0.778 0.104 0.645
O 0.537 0.377 0.356
O 0.933 0.539 0.496
O 0.263 0.370 0.503
O 0.049 0.218 0.643
O 0.807 0.491 0.356
O 0.230 0.635 0.504
O 0.899 0.805 0.496
O 0.774 0.636 0.662
O 0.211 0.591 0.337
O 0.762 0.393 0.664
O 0.203 0.348 0.335
O 0.110 0.438 0.644
O 0.870 0.712 0.355
O 0.265 0.872 0.497
O 0.598 0.703 0.503
O 0.383 0.551 0.644
O 0.142 0.825 0.357
O 0.563 0.969 0.505
O 0.233 0.139 0.496
O 0.108 0.970 0.663
O 0.543 0.923 0.339
O 0.096 0.725 0.665
O 0.535 0.682 0.335
O 0.444 0.770 0.644
O 0.203 0.045 0.356
Mo has 5 O at 1.66–2.07 Å, not counting any longer bonds.
By those neighbours, the Mo polyhedra share corners with one another and form sheets; no two Xe share an anion. All the bonds between cations and anions together form isolated groups and sheets.

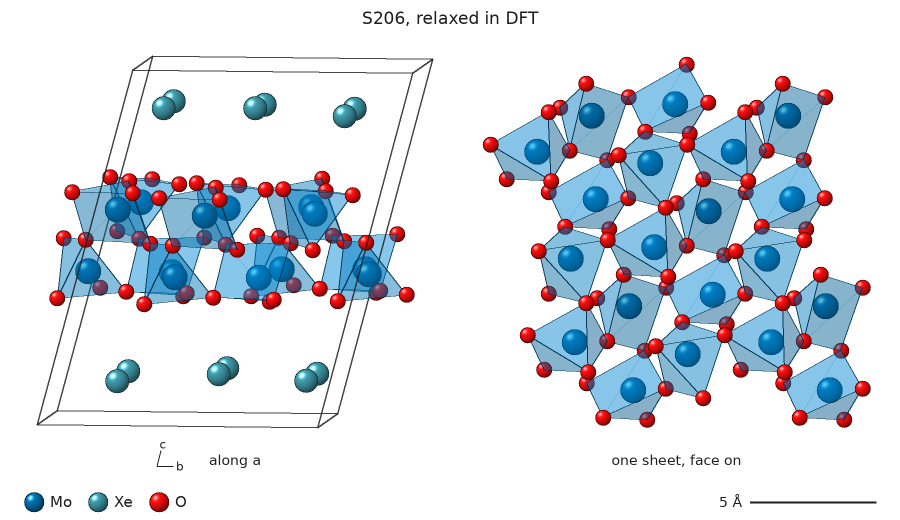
S206, relaxed in DFT, seen along a (left) and as one sheet, face on (right), with its conventional cell outlined. Polyhedra are drawn round Mo.

Volume 21.18 Å³/atom. Energy 0.0 meV/atom above DFT's lowest, where the learned potential had +11.0 above its own lowest of these.
On the final k-mesh, 3×2×2, the largest force is 0.035 eV/Å.
The gap is 1.55 eV, and the smallest direct one 1.60 eV.
The valence top lies at k = (0.000, 0.000, 0.000) in the calculated cell's axes, and is 100% Xe p. Its inverse masses along x, y and z are 2.46, 0.18 and 0.01 per electron mass.
The conduction bottom lies at k = (0.333, 0.500, 0.000) in the calculated cell's axes, and is 73% Mo d and 24% O p, 2-fold degenerate or nearly so. Its inverse masses along x, y and z, as a mean over those bands, are 0.25, 0.24 and 0.00 per electron mass.
The relaxation and the bands in r²SCAN+rVV10 took 10427 s on 60 CPU cores (Intel(R) Xeon(R) Processor).
In our DFT code, on that code's own k-mesh, r²SCAN without rVV10 gives a gap of 1.54 eV and the hybrid with 29.2% exact exchange 3.43 eV. That share is 1/ε∞, with ε∞ = 3.42 from r²SCAN's linear response for this state. Adding the shift gives 3.44 eV.
The density of states per eV and atom, smeared by 0.1 eV, against the energy in eV from the valence top. An orbital's share counts only what lies in the atoms' spheres. Energies with no states are left out. Columns: total, O p, Mo d, Xe p.
-7.2: 0.17 0.08 0.05 0.00
-7.0: 0.45 0.23 0.13 0.00
-6.8: 0.53 0.26 0.14 0.00
-6.6: 0.58 0.28 0.13 0.00
-6.4: 0.49 0.24 0.11 0.00
-6.2: 0.49 0.24 0.11 0.00
-6.0: 0.48 0.23 0.10 0.00
-5.8: 0.46 0.23 0.11 0.00
-5.6: 0.55 0.28 0.13 0.00
-5.4: 0.55 0.27 0.12 0.00
-5.2: 0.67 0.33 0.15 0.00
-5.0: 0.43 0.22 0.09 0.00
-4.8: 0.64 0.33 0.13 0.00
-4.6: 0.72 0.37 0.16 0.00
-4.4: 0.72 0.38 0.15 0.00
-4.2: 0.63 0.35 0.12 0.00
-4.0: 0.64 0.36 0.11 0.00
-3.8: 0.67 0.39 0.10 0.00
-3.6: 0.80 0.49 0.10 0.00
-3.4: 0.71 0.45 0.07 0.00
-3.2: 0.49 0.32 0.03 0.00
-3.0: 0.46 0.31 0.03 0.00
-2.8: 0.59 0.41 0.03 0.00
-2.6: 0.97 0.67 0.03 0.01
-2.4: 0.94 0.64 0.02 0.03
-2.2: 1.03 0.61 0.02 0.12
-2.0: 1.61 0.89 0.02 0.27
-1.8: 1.55 0.72 0.01 0.38
-1.6: 0.73 0.20 0.00 0.30
-1.4: 0.25 0.02 0.00 0.15
-1.2: 0.61 0.02 0.00 0.39
-1.0: 0.74 0.02 0.00 0.50
-0.8: 1.15 0.02 0.00 0.80
-0.6: 0.88 0.01 0.00 0.63
-0.4: 0.33 0.00 0.00 0.24
-0.2: 0.18 0.00 0.00 0.13
0.0: 0.11 0.00 0.00 0.08
0.2: 0.01 0.00 0.00 0.00
1.4: 0.05 0.01 0.03 0.00
1.6: 0.41 0.09 0.24 0.00
1.8: 0.59 0.13 0.35 0.00
2.0: 0.79 0.18 0.46 0.00
2.2: 0.17 0.04 0.09 0.00
2.6: 0.05 0.01 0.03 0.00
2.8: 0.36 0.09 0.21 0.00
3.0: 0.93 0.24 0.52 0.00
3.2: 0.69 0.18 0.38 0.00
3.4: 0.55 0.15 0.30 0.00
3.6: 0.47 0.13 0.26 0.00
3.8: 0.62 0.18 0.34 0.00
4.0: 0.31 0.09 0.17 0.00
4.2: 0.03 0.01 0.01 0.00
5.0: 0.16 0.03 0.09 0.00
5.2: 0.52 0.09 0.28 0.00
5.4: 0.31 0.06 0.16 0.00
5.6: 0.21 0.04 0.11 0.00
5.8: 0.21 0.05 0.10 0.00
6.0: 0.34 0.08 0.16 0.00
6.2: 0.21 0.05 0.10 0.00
6.4: 0.08 0.02 0.04 0.00
6.6: 0.31 0.08 0.14 0.00
6.8: 0.33 0.08 0.14 0.00
7.0: 0.21 0.05 0.09 0.00
7.2: 0.39 0.10 0.17 0.00
7.4: 0.44 0.11 0.18 0.00
7.6: 0.34 0.08 0.12 0.00

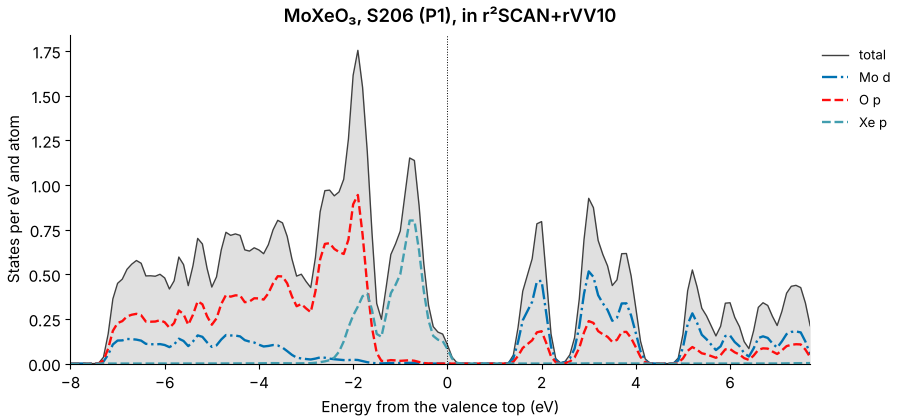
Density of states of S206, smeared by 0.1 eV. The gap on the k-mesh is 1.55 eV. The valence top has most weight on Xe p, and the conduction bottom on Mo d. No bands along a path were calculated for this cell of 60 atoms.

S227, an ordered state, has 40 atoms in the cell that was calculated.
Its relaxation, from the learned potential's structure, with the volume in Å³/atom, the pressure in GPa, the largest force in eV/Å and the energy in meV/atom above the last step's:
22.148 +0.28 0.258 +0.51
21.708 +0.53 0.246 +0.63
22.050 -0.13 0.070 +0.04
22.046 0.00 0.013 0.00
Relaxed:
P21/c; a 16.425, b 6.826, c 7.908, α 90.0, β 95.9, γ 90.0
Mo 4e 0.085 0.757 0.224
Mo 4e 0.841 0.755 0.175
Xe 4e 0.547 0.741 0.882
Xe 4e 0.309 0.767 0.074
O 4e 0.862 0.477 0.188
O 4e 0.138 0.979 0.749
O 4e 0.739 0.751 0.175
O 4e 0.911 0.203 0.989
O 4e 0.144 0.216 0.039
O 4e 0.019 0.251 0.759
Mo has 4 O at 1.67–1.93 Å.
By those neighbours, the Mo polyhedra share corners with one another and form chains; no two Xe share an anion. All the bonds between cations and anions together form isolated groups and chains.

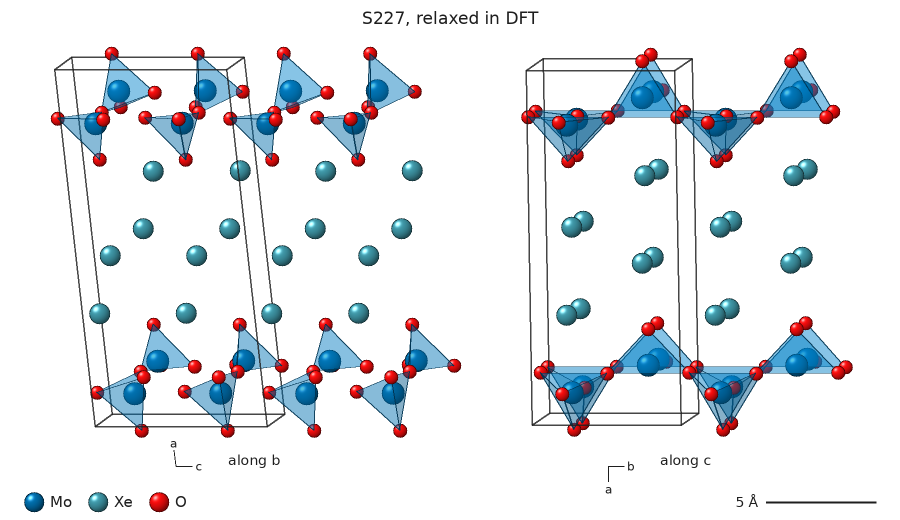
S227, relaxed in DFT, seen along b (left) and along c (right), with its conventional cell outlined. Polyhedra are drawn round Mo.

Volume 22.05 Å³/atom. Energy +1.5 meV/atom above DFT's lowest, where the learned potential had +13.8 above its own lowest of these.
On the final k-mesh, 4×3×2, the largest force is 0.027 eV/Å.
The gap is 1.50 eV, and direct.
The valence top lies at k = (0.000, 0.000, 0.000) in the calculated cell's axes, and is 100% Xe p. Its inverse masses along x, y and z are 0.03, 0.26 and 2.14 per electron mass.
The conduction bottom lies at k = (0.000, 0.000, 0.000) in the calculated cell's axes, and is 75% Mo d and 21% O p. Its inverse masses along x, y and z are 0.02, 1.32 and 1.79 per electron mass.
The relaxation and the bands in r²SCAN+rVV10 took 3898 s on 60 CPU cores (Intel(R) Xeon(R) Processor).
In our DFT code, on that code's own k-mesh, r²SCAN without rVV10 gives a gap of 1.50 eV and the hybrid with 29.2% exact exchange 3.37 eV. That share is 1/ε∞, with ε∞ = 3.42 from r²SCAN's linear response for S206, since this one's own ε∞ wasn't calculated. Adding the shift gives 3.37 eV.
The bands nearest the valence top, in eV from it:
Γ: -0.71 -0.71 -0.69 -0.58 -0.53 -0.38 -0.26 0.00 1.49 1.49 2.55 2.70 2.82 3.02 3.04 3.10
Z: -0.68 -0.68 -0.62 -0.62 -0.54 -0.54 -0.15 -0.15 1.95 1.95 2.58 2.58 2.81 2.81 2.85 2.85
D: -0.83 -0.83 -0.81 -0.81 -0.62 -0.62 -0.55 -0.55 2.38 2.38 2.39 2.39 2.85 2.85 2.90 2.90
B: -1.02 -1.02 -0.81 -0.81 -0.67 -0.67 -0.43 -0.43 2.30 2.30 2.32 2.32 2.80 2.80 2.84 2.84
A: -1.01 -1.01 -0.81 -0.81 -0.67 -0.67 -0.43 -0.43 2.30 2.30 2.32 2.32 2.80 2.80 2.84 2.84
E: -0.83 -0.83 -0.80 -0.80 -0.62 -0.62 -0.54 -0.54 2.38 2.38 2.38 2.38 2.85 2.85 2.90 2.90
C_2: -0.69 -0.69 -0.62 -0.62 -0.54 -0.54 -0.15 -0.15 1.95 1.95 2.58 2.58 2.81 2.81 2.85 2.85
Y_2: -0.71 -0.71 -0.69 -0.58 -0.53 -0.38 -0.26 0.00 1.49 1.49 2.55 2.70 2.82 3.02 3.04 3.10
0.2 of the way from Γ to Z: -0.73 -0.68 -0.67 -0.58 -0.53 -0.40 -0.26 -0.01 1.53 1.53 2.52 2.61 2.75 3.03 3.05 3.06
0.4 of the way from Γ to Z: -0.73 -0.64 -0.63 -0.57 -0.53 -0.48 -0.24 -0.03 1.63 1.64 2.47 2.49 2.69 2.90 3.06 3.10
0.6 of the way from Γ to Z: -0.70 -0.66 -0.60 -0.58 -0.55 -0.54 -0.23 -0.07 1.77 1.79 2.41 2.51 2.67 2.83 3.05 3.12
0.8 of the way from Γ to Z: -0.70 -0.68 -0.61 -0.60 -0.55 -0.54 -0.19 -0.11 1.89 1.91 2.46 2.60 2.73 2.78 2.97 2.98
0.2 of the way from Z to D: -0.69 -0.69 -0.63 -0.63 -0.58 -0.58 -0.20 -0.20 1.97 1.97 2.58 2.58 2.81 2.81 2.85 2.85
0.4 of the way from Z to D: -0.74 -0.74 -0.66 -0.66 -0.61 -0.61 -0.32 -0.32 2.03 2.03 2.57 2.57 2.80 2.80 2.88 2.88
0.6 of the way from Z to D: -0.78 -0.78 -0.69 -0.69 -0.61 -0.61 -0.45 -0.45 2.13 2.13 2.55 2.55 2.80 2.80 2.90 2.90
0.8 of the way from Z to D: -0.81 -0.81 -0.77 -0.77 -0.61 -0.61 -0.53 -0.53 2.25 2.25 2.48 2.48 2.82 2.82 2.91 2.91
0.2 of the way from D to B: -0.90 -0.90 -0.78 -0.78 -0.62 -0.62 -0.54 -0.54 2.36 2.36 2.39 2.39 2.75 2.75 2.87 2.87
0.4 of the way from D to B: -0.96 -0.96 -0.81 -0.81 -0.61 -0.61 -0.50 -0.50 2.36 2.36 2.38 2.38 2.65 2.65 2.78 2.78
0.6 of the way from D to B: -0.98 -0.98 -0.83 -0.83 -0.64 -0.64 -0.46 -0.46 2.34 2.34 2.36 2.36 2.63 2.63 2.74 2.74
0.8 of the way from D to B: -1.00 -1.00 -0.82 -0.82 -0.66 -0.66 -0.44 -0.44 2.31 2.31 2.33 2.33 2.72 2.72 2.79 2.79
0.2 of the way from B to Γ: -0.97 -0.91 -0.86 -0.67 -0.66 -0.63 -0.46 -0.41 2.06 2.08 2.49 2.54 2.74 2.82 2.83 2.94
0.4 of the way from B to Γ: -0.88 -0.84 -0.75 -0.68 -0.59 -0.52 -0.40 -0.39 1.84 1.85 2.56 2.71 2.75 2.82 2.87 3.05
0.6 of the way from B to Γ: -0.81 -0.71 -0.69 -0.69 -0.57 -0.43 -0.38 -0.20 1.66 1.66 2.55 2.72 2.82 2.87 2.95 3.12
0.8 of the way from B to Γ: -0.76 -0.70 -0.64 -0.61 -0.57 -0.38 -0.31 -0.05 1.53 1.54 2.55 2.71 2.82 2.97 3.02 3.11
0.2 of the way from Γ to A: -0.76 -0.71 -0.64 -0.61 -0.57 -0.38 -0.31 -0.05 1.53 1.54 2.55 2.71 2.82 2.97 3.02 3.11
0.4 of the way from Γ to A: -0.80 -0.71 -0.70 -0.68 -0.57 -0.43 -0.38 -0.20 1.66 1.66 2.55 2.72 2.82 2.87 2.95 3.12
0.6 of the way from Γ to A: -0.88 -0.84 -0.74 -0.69 -0.59 -0.52 -0.40 -0.39 1.84 1.85 2.56 2.71 2.75 2.82 2.87 3.05
0.8 of the way from Γ to A: -0.97 -0.91 -0.86 -0.67 -0.66 -0.64 -0.46 -0.41 2.06 2.08 2.49 2.54 2.74 2.82 2.83 2.94
0.2 of the way from A to E: -1.00 -1.00 -0.83 -0.83 -0.66 -0.66 -0.44 -0.44 2.31 2.31 2.33 2.33 2.72 2.72 2.79 2.79
0.4 of the way from A to E: -0.98 -0.98 -0.83 -0.83 -0.63 -0.63 -0.46 -0.46 2.34 2.34 2.36 2.36 2.63 2.63 2.74 2.74
0.6 of the way from A to E: -0.95 -0.95 -0.80 -0.80 -0.61 -0.61 -0.50 -0.50 2.36 2.36 2.38 2.38 2.65 2.65 2.78 2.78
0.8 of the way from A to E: -0.89 -0.89 -0.77 -0.77 -0.62 -0.62 -0.54 -0.54 2.36 2.36 2.39 2.39 2.75 2.75 2.87 2.87
0.2 of the way from E to Z: -0.81 -0.81 -0.76 -0.76 -0.61 -0.61 -0.53 -0.53 2.25 2.25 2.48 2.48 2.82 2.82 2.91 2.91
0.4 of the way from E to Z: -0.78 -0.78 -0.69 -0.69 -0.61 -0.61 -0.45 -0.45 2.13 2.13 2.55 2.55 2.80 2.80 2.90 2.90
0.6 of the way from E to Z: -0.74 -0.74 -0.66 -0.66 -0.61 -0.61 -0.32 -0.32 2.03 2.03 2.57 2.57 2.80 2.80 2.88 2.88
0.8 of the way from E to Z: -0.69 -0.69 -0.62 -0.62 -0.58 -0.58 -0.20 -0.20 1.97 1.97 2.58 2.58 2.81 2.81 2.85 2.85
0.2 of the way from Z to C_2: -0.69 -0.69 -0.62 -0.62 -0.54 -0.54 -0.15 -0.15 1.95 1.95 2.58 2.58 2.81 2.81 2.85 2.85
0.4 of the way from Z to C_2: -0.69 -0.69 -0.62 -0.62 -0.54 -0.54 -0.15 -0.15 1.95 1.95 2.58 2.58 2.81 2.81 2.85 2.85
0.6 of the way from Z to C_2: -0.69 -0.69 -0.62 -0.62 -0.54 -0.54 -0.15 -0.15 1.95 1.95 2.58 2.58 2.81 2.81 2.85 2.85
0.8 of the way from Z to C_2: -0.69 -0.69 -0.62 -0.62 -0.54 -0.54 -0.15 -0.15 1.95 1.95 2.58 2.58 2.81 2.81 2.85 2.85
0.2 of the way from C_2 to Y_2: -0.71 -0.68 -0.61 -0.61 -0.55 -0.54 -0.19 -0.11 1.89 1.91 2.46 2.60 2.73 2.78 2.97 2.98
0.4 of the way from C_2 to Y_2: -0.70 -0.66 -0.60 -0.58 -0.55 -0.54 -0.23 -0.07 1.77 1.79 2.41 2.51 2.67 2.83 3.05 3.12
0.6 of the way from C_2 to Y_2: -0.72 -0.64 -0.63 -0.57 -0.53 -0.48 -0.24 -0.03 1.63 1.64 2.47 2.49 2.69 2.90 3.06 3.10
0.8 of the way from C_2 to Y_2: -0.73 -0.67 -0.67 -0.58 -0.53 -0.40 -0.26 -0.01 1.53 1.53 2.52 2.61 2.75 3.03 3.05 3.06
0.2 of the way from Y_2 to Γ: -0.71 -0.71 -0.69 -0.58 -0.53 -0.38 -0.26 0.00 1.49 1.49 2.55 2.70 2.82 3.02 3.04 3.10
0.4 of the way from Y_2 to Γ: -0.71 -0.71 -0.69 -0.58 -0.53 -0.38 -0.26 0.00 1.49 1.49 2.55 2.70 2.82 3.02 3.04 3.10
0.6 of the way from Y_2 to Γ: -0.71 -0.71 -0.69 -0.58 -0.53 -0.38 -0.26 0.00 1.49 1.49 2.55 2.70 2.82 3.02 3.04 3.10
0.8 of the way from Y_2 to Γ: -0.71 -0.71 -0.69 -0.58 -0.53 -0.38 -0.26 0.00 1.49 1.49 2.55 2.70 2.82 3.02 3.04 3.10
The density of states per eV and atom, smeared by 0.1 eV, against the energy in eV from the valence top. An orbital's share counts only what lies in the atoms' spheres. Energies with no states are left out. Columns: total, O p, Mo d, Xe p, Xe d.
-7.0: 0.07 0.04 0.02 0.00 0.00
-6.8: 0.39 0.20 0.12 0.00 0.00
-6.6: 0.56 0.30 0.17 0.00 0.00
-6.4: 0.17 0.09 0.05 0.00 0.00
-6.2: 0.34 0.18 0.09 0.00 0.00
-6.0: 0.57 0.29 0.15 0.00 0.00
-5.8: 0.67 0.34 0.17 0.00 0.00
-5.6: 0.49 0.25 0.11 0.00 0.00
-5.4: 0.62 0.32 0.14 0.00 0.00
-5.2: 0.49 0.25 0.11 0.00 0.00
-5.0: 0.63 0.31 0.14 0.00 0.00
-4.8: 0.79 0.40 0.16 0.00 0.00
-4.6: 0.60 0.30 0.13 0.00 0.00
-4.4: 0.76 0.39 0.16 0.00 0.00
-4.2: 0.51 0.26 0.11 0.00 0.00
-4.0: 0.51 0.27 0.10 0.00 0.00
-3.8: 0.61 0.33 0.12 0.00 0.00
-3.6: 0.48 0.26 0.09 0.00 0.00
-3.4: 0.46 0.26 0.07 0.00 0.00
-3.2: 0.75 0.44 0.09 0.01 0.00
-3.0: 0.62 0.38 0.06 0.01 0.00
-2.8: 0.57 0.36 0.03 0.01 0.00
-2.6: 0.69 0.45 0.03 0.02 0.00
-2.4: 0.77 0.48 0.02 0.05 0.00
-2.2: 0.89 0.46 0.02 0.14 0.00
-2.0: 1.46 0.71 0.02 0.30 0.00
-1.8: 1.56 0.72 0.02 0.37 0.00
-1.6: 1.47 0.68 0.01 0.37 0.00
-1.4: 1.23 0.49 0.01 0.39 0.00
-1.2: 1.04 0.41 0.01 0.36 0.00
-1.0: 0.99 0.23 0.00 0.49 0.00
-0.8: 0.81 0.06 0.00 0.52 0.00
-0.6: 0.87 0.02 0.00 0.62 0.00
-0.4: 0.36 0.00 0.00 0.26 0.00
-0.2: 0.11 0.00 0.00 0.08 0.00
0.0: 0.06 0.00 0.00 0.05 0.00
1.4: 0.02 0.00 0.01 0.00 0.00
1.6: 0.06 0.01 0.03 0.00 0.00
1.8: 0.09 0.02 0.05 0.00 0.00
2.0: 0.21 0.04 0.12 0.00 0.00
2.2: 0.12 0.03 0.06 0.00 0.00
2.4: 0.19 0.05 0.11 0.00 0.00
2.6: 0.45 0.11 0.25 0.00 0.00
2.8: 0.53 0.13 0.29 0.00 0.00
3.0: 0.39 0.10 0.22 0.00 0.00
3.2: 0.60 0.15 0.34 0.00 0.00
3.4: 0.69 0.17 0.39 0.00 0.00
3.6: 0.71 0.18 0.41 0.00 0.00
3.8: 0.71 0.18 0.41 0.00 0.00
4.0: 0.23 0.06 0.13 0.00 0.00
4.2: 0.21 0.05 0.12 0.00 0.00
4.4: 0.25 0.06 0.14 0.00 0.00
4.6: 0.29 0.06 0.16 0.00 0.00
4.8: 0.25 0.06 0.13 0.00 0.00
5.0: 0.33 0.08 0.16 0.00 0.00
5.2: 0.25 0.06 0.13 0.00 0.00
5.4: 0.43 0.11 0.22 0.00 0.00
5.6: 0.17 0.04 0.08 0.00 0.00
5.8: 0.19 0.04 0.10 0.00 0.00
6.0: 0.18 0.04 0.09 0.00 0.00
6.2: 0.17 0.03 0.08 0.00 0.00
6.4: 0.09 0.01 0.03 0.00 0.00
6.6: 0.31 0.06 0.12 0.00 0.00
6.8: 0.27 0.05 0.12 0.00 0.00
7.0: 0.12 0.02 0.04 0.00 0.00
7.2: 0.17 0.03 0.04 0.00 0.00
7.4: 0.15 0.02 0.04 0.00 0.00
7.6: 0.37 0.08 0.13 0.00 0.00
7.8: 0.60 0.12 0.19 0.01 0.01
8.0: 0.46 0.08 0.12 0.01 0.01
8.2: 0.46 0.06 0.07 0.01 0.03
8.4: 0.59 0.06 0.06 0.01 0.04
8.6: 0.56 0.05 0.05 0.01 0.04
8.8: 0.57 0.04 0.04 0.02 0.05
9.0: 0.47 0.03 0.03 0.01 0.04
9.2: 0.46 0.02 0.02 0.01 0.05
9.4: 0.43 0.02 0.02 0.02 0.04
9.6: 0.53 0.03 0.02 0.02 0.05
9.8: 0.57 0.03 0.02 0.01 0.06
10.0: 0.58 0.03 0.01 0.02 0.08
10.2: 0.55 0.02 0.01 0.02 0.08
10.4: 0.53 0.03 0.01 0.02 0.07
10.6: 0.38 0.02 0.01 0.01 0.05
10.8: 0.45 0.02 0.01 0.02 0.06
11.0: 0.56 0.03 0.01 0.03 0.08
11.2: 0.50 0.02 0.01 0.02 0.07
11.4: 0.48 0.02 0.01 0.02 0.06
11.6: 0.49 0.03 0.01 0.02 0.06
11.8: 0.39 0.02 0.01 0.02 0.05
12.0: 0.56 0.03 0.01 0.02 0.08

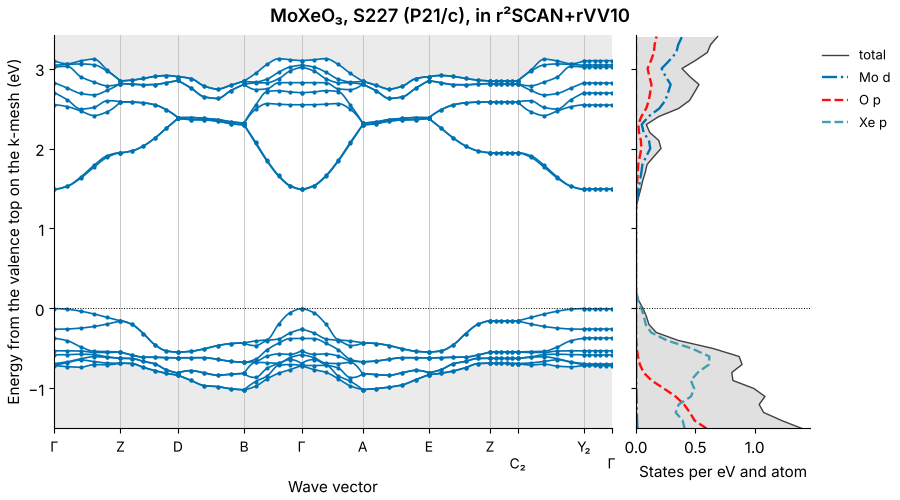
Bands and density of states of S227, in its cell of 40 atoms. The gap is 1.50 eV and direct. The valence top lies at Γ with most weight on Xe p, and the conduction bottom at Γ with most on Mo d. Dots are calculated levels and lines join them in order of energy; only 16 bands round the valence top were kept, and any others lie in the grey areas.

S4, an ordered state, has 60 atoms in the cell that was calculated.
Its relaxation, from the learned potential's structure, with the volume in Å³/atom, the pressure in GPa, the largest force in eV/Å and the energy in meV/atom above the last step's:
21.726 +0.35 0.545 +7.53
21.399 +0.61 0.546 +7.55
21.514 0.00 0.064 +5.08
21.603 -0.12 0.120 +5.20
21.447 +0.08 0.029 +4.98
21.491 -0.01 0.007 +4.94
21.491 -0.09 0.120 +0.35
21.748 -0.26 0.137 +0.44
21.542 -0.02 0.035 0.00
Relaxed:
Cm; a 29.850, b 22.063, c 3.925, α 90.0, β 90.9, γ 90.0
Mo 4b 0.329 0.333 0.580
Mo 4b 0.926 0.750 0.436
Mo 4b 0.829 0.667 0.580
Mo 4b 0.925 0.583 0.437
Mo 2a 0.827 0.500 0.433
Mo 4b 0.925 0.083 0.434
Mo 2a 0.328 0.500 0.579
Xe 4b 0.165 0.250 0.504
Xe 4b 0.057 0.841 0.992
Xe 4b 0.696 0.591 0.002
Xe 4b 0.057 0.659 0.996
Xe 2a 0.089 0.500 0.501
Xe 4b 0.197 0.591 0.017
Xe 2a 0.589 0.500 0.494
O 4b 0.273 0.329 0.529
O 4b 0.982 0.750 0.489
O 4b 0.836 0.833 0.023
O 4b 0.919 0.750 0.994
O 4b 0.848 0.750 0.505
O 4b 0.908 0.834 0.511
O 4b 0.773 0.670 0.528
O 4b 0.981 0.580 0.488
O 4b 0.836 0.667 0.023
O 4b 0.918 0.583 0.993
O 4b 0.846 0.584 0.502
O 4b 0.908 0.666 0.512
O 2a 0.772 0.500 0.478
O 2a 0.834 0.500 0.991
O 2a 0.906 0.500 0.503
O 4b 0.980 0.079 0.485
O 4b 0.918 0.083 0.991
O 4b 0.346 0.584 0.504
O 2a 0.272 0.500 0.525
O 2a 0.334 0.500 0.022
O 2a 0.406 0.500 0.510
Mo has 4 or 5 O at 1.67–2.20 Å (uncounted ones from 2.20).
By those neighbours, the Mo polyhedra share corners with one another and form sheets; no two Xe share an anion. All the bonds between cations and anions together form isolated groups and sheets.

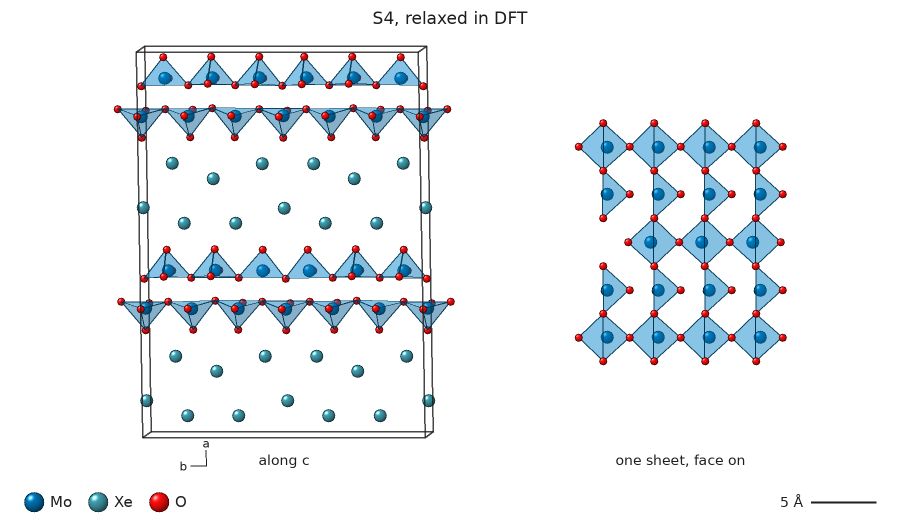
S4, relaxed in DFT, seen along c (left) and as one sheet, face on (right), with its conventional cell outlined. Polyhedra are drawn round Mo.

Volume 21.54 Å³/atom. Energy +4.2 meV/atom above DFT's lowest, where the learned potential had +1.0 above its own lowest of these.
On the final k-mesh, 6×2×2, the largest force is 0.035 eV/Å.
The gap is 0.89 eV, and direct to within rounding.
The valence top lies at k = (0.000, 0.500, 0.500) in the calculated cell's axes, and is 100% Xe p. Its inverse masses along x, y and z are 0.00, 0.07 and 2.29 per electron mass.
The conduction bottom lies at k = (0.000, 0.000, 0.000) in the calculated cell's axes, and is 74% Mo d and 22% O p. Its inverse masses along x, y and z are 0.00, 0.22 and 1.87 per electron mass.
The relaxation and the bands in r²SCAN+rVV10 took 16697 s on 60 CPU cores (AMD EPYC).
In our DFT code, on that code's own k-mesh, r²SCAN without rVV10 gives a gap of 0.90 eV and the hybrid with 29.2% exact exchange 2.74 eV. That share is 1/ε∞, with ε∞ = 3.42 from r²SCAN's linear response for S206, since this one's own ε∞ wasn't calculated. Adding the shift gives 2.73 eV.
The density of states per eV and atom, smeared by 0.1 eV, against the energy in eV from the valence top. An orbital's share counts only what lies in the atoms' spheres. Energies with no states are left out. Columns: total, O p, Mo d, Xe p.
-7.4: 0.16 0.08 0.04 0.00
-7.2: 0.50 0.26 0.13 0.00
-7.0: 0.39 0.20 0.10 0.00
-6.8: 0.59 0.30 0.14 0.00
-6.6: 0.67 0.33 0.16 0.00
-6.4: 0.50 0.25 0.12 0.00
-6.2: 0.35 0.18 0.08 0.00
-6.0: 0.42 0.20 0.09 0.00
-5.8: 0.38 0.19 0.08 0.00
-5.6: 0.40 0.19 0.08 0.00
-5.4: 0.50 0.26 0.10 0.00
-5.2: 0.77 0.39 0.18 0.00
-5.0: 0.80 0.41 0.18 0.00
-4.8: 0.60 0.31 0.13 0.00
-4.6: 0.67 0.35 0.15 0.00
-4.4: 0.68 0.36 0.15 0.00
-4.2: 0.65 0.35 0.13 0.00
-4.0: 0.74 0.42 0.13 0.00
-3.8: 0.54 0.31 0.08 0.00
-3.6: 0.51 0.31 0.05 0.00
-3.4: 0.48 0.31 0.04 0.00
-3.2: 0.67 0.44 0.04 0.01
-3.0: 0.75 0.50 0.03 0.01
-2.8: 0.89 0.61 0.03 0.02
-2.6: 1.04 0.74 0.02 0.02
-2.4: 1.01 0.72 0.02 0.02
-2.2: 0.93 0.58 0.01 0.10
-2.0: 1.00 0.41 0.01 0.28
-1.8: 1.10 0.40 0.01 0.36
-1.6: 0.86 0.33 0.01 0.28
-1.4: 0.51 0.12 0.00 0.24
-1.2: 0.54 0.06 0.00 0.32
-1.0: 0.85 0.03 0.01 0.56
-0.8: 0.99 0.02 0.00 0.69
-0.6: 0.76 0.01 0.00 0.54
-0.4: 0.50 0.00 0.00 0.37
-0.2: 0.22 0.00 0.00 0.17
0.0: 0.08 0.00 0.00 0.06
0.2: 0.01 0.00 0.00 0.00
0.8: 0.01 0.00 0.01 0.00
1.0: 0.03 0.01 0.02 0.00
1.2: 0.07 0.02 0.04 0.00
1.4: 0.15 0.03 0.08 0.00
1.6: 0.23 0.05 0.13 0.00
1.8: 0.27 0.06 0.16 0.00
2.0: 0.18 0.04 0.10 0.00
2.2: 0.34 0.08 0.20 0.00
2.4: 0.57 0.14 0.33 0.00
2.6: 0.60 0.15 0.34 0.00
2.8: 0.77 0.20 0.43 0.00
3.0: 0.83 0.21 0.46 0.00
3.2: 0.80 0.21 0.46 0.00
3.4: 0.52 0.13 0.30 0.00
3.6: 0.31 0.08 0.18 0.00
3.8: 0.16 0.04 0.09 0.00
4.0: 0.09 0.03 0.05 0.00
4.2: 0.07 0.02 0.04 0.00
4.4: 0.03 0.00 0.01 0.00
4.6: 0.04 0.01 0.02 0.00
4.8: 0.16 0.03 0.09 0.00
5.0: 0.16 0.03 0.09 0.00
5.2: 0.18 0.04 0.09 0.00
5.4: 0.36 0.08 0.17 0.00
5.6: 0.36 0.08 0.17 0.00
5.8: 0.34 0.08 0.16 0.00
6.0: 0.18 0.04 0.09 0.00
6.2: 0.24 0.05 0.11 0.00
6.4: 0.35 0.08 0.16 0.00
6.6: 0.23 0.06 0.09 0.00
6.8: 0.20 0.04 0.06 0.00
7.0: 0.19 0.04 0.06 0.00
7.2: 0.29 0.06 0.10 0.00
7.4: 0.40 0.08 0.14 0.00
7.6: 0.42 0.09 0.14 0.00
7.8: 0.27 0.05 0.07 0.00
8.0: 0.37 0.05 0.05 0.00

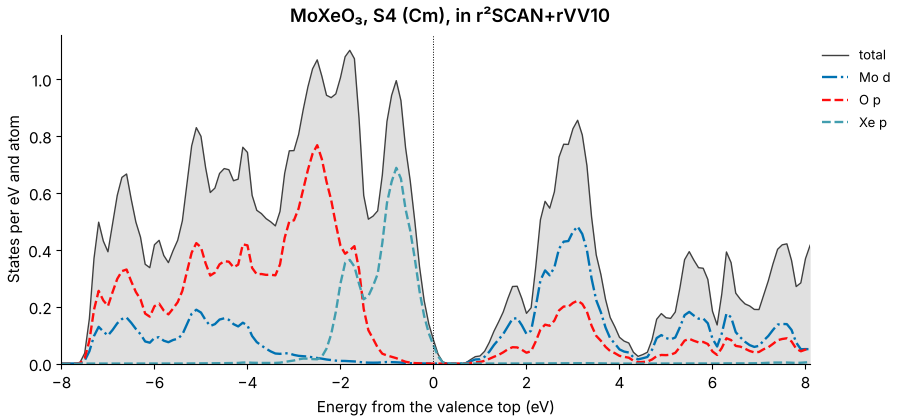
Density of states of S4, smeared by 0.1 eV. The gap on the k-mesh is 0.89 eV. The valence top has most weight on Xe p, and the conduction bottom on Mo d. No bands along a path were calculated for this cell of 60 atoms.

S5, an ordered state, has 40 atoms in the cell that was calculated.
Its relaxation, from the learned potential's structure, with the volume in Å³/atom, the pressure in GPa, the largest force in eV/Å and the energy in meV/atom above the last step's:
22.488 +0.34 0.521 +7.77
22.137 +0.60 0.528 +7.87
22.345 -0.01 0.058 +5.33
22.316 +0.03 0.020 +5.23
22.316 -0.07 0.118 +0.29
22.649 -0.26 0.136 +0.48
22.344 -0.01 0.041 +0.02
22.317 -0.01 0.010 0.00
Relaxed:
P1; a 3.928, b 7.330, c 31.078, α 92.3, β 93.2, γ 90.0
Mo 0.503 0.189 0.954
Mo 0.535 0.316 0.546
Mo 0.504 0.688 0.954
Mo 0.535 0.817 0.546
Mo 0.653 0.050 0.452
Mo 0.386 0.453 0.048
Mo 0.653 0.552 0.452
Mo 0.386 0.955 0.048
Xe 0.672 0.089 0.699
Xe 0.363 0.417 0.801
Xe 0.138 0.587 0.675
Xe 0.899 0.918 0.826
Xe 0.499 0.234 0.205
Xe 0.053 0.278 0.327
Xe 0.984 0.727 0.173
Xe 0.538 0.771 0.295
O 0.434 0.184 0.901
O 0.602 0.321 0.600
O 0.948 0.190 0.961
O 0.090 0.315 0.539
O 0.432 0.442 0.972
O 0.607 0.064 0.528
O 0.437 0.676 0.901
O 0.605 0.830 0.600
O 0.949 0.690 0.961
O 0.091 0.815 0.539
O 0.431 0.941 0.971
O 0.607 0.563 0.529
O 0.584 0.033 0.399
O 0.455 0.455 0.101
O 0.097 0.052 0.459
O 0.941 0.453 0.041
O 0.581 0.304 0.469
O 0.457 0.201 0.030
O 0.585 0.550 0.399
O 0.453 0.972 0.101
O 0.098 0.552 0.459
O 0.941 0.953 0.041
O 0.582 0.804 0.471
O 0.458 0.702 0.031
Mo has 4 O at 1.67–1.94 Å.
By those neighbours, the Mo polyhedra share corners with one another and form chains; no two Xe share an anion. All the bonds between cations and anions together form isolated groups and chains.

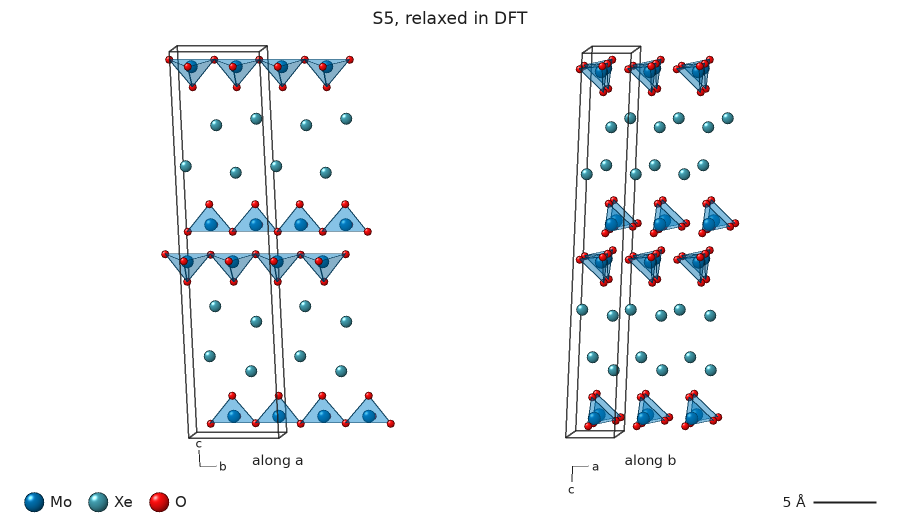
S5, relaxed in DFT, seen along a (left) and along b (right), with its conventional cell outlined. Polyhedra are drawn round Mo.

Volume 22.32 Å³/atom. Energy +5.0 meV/atom above DFT's lowest, where the learned potential had +1.4 above its own lowest of these.
On the final k-mesh, 6×3×1, the largest force is 0.013 eV/Å.
The gap is 1.14 eV, and direct.
The valence top lies at k = (0.000, 0.000, 0.000) in the calculated cell's axes, and is 100% Xe p, 2-fold degenerate or nearly so. Its inverse masses along x, y and z, as a mean over those bands, are 2.33, 0.20 and 0.00 per electron mass.
The conduction bottom lies at k = (0.000, 0.000, 0.000) in the calculated cell's axes, and is 66% Mo d and 30% O p, 3-fold degenerate or nearly so. Its inverse masses along x, y and z, as a mean over those bands, are 1.52, 1.04 and 0.00 per electron mass.
The relaxation and the bands in r²SCAN+rVV10 took 6687 s on 60 CPU cores (AMD EPYC).
In our DFT code, on that code's own k-mesh, r²SCAN without rVV10 gives a gap of 1.16 eV and the hybrid with 29.2% exact exchange 3.02 eV. That share is 1/ε∞, with ε∞ = 3.42 from r²SCAN's linear response for S206, since this one's own ε∞ wasn't calculated. Adding the shift gives 3.01 eV.
The density of states per eV and atom, smeared by 0.1 eV, against the energy in eV from the valence top. An orbital's share counts only what lies in the atoms' spheres. Energies with no states are left out. Columns: total, O p, Mo d, Xe p.
-7.4: 0.19 0.10 0.05 0.00
-7.2: 0.38 0.20 0.10 0.00
-7.0: 0.55 0.28 0.14 0.00
-6.8: 0.63 0.32 0.15 0.00
-6.6: 0.53 0.26 0.13 0.00
-6.4: 0.51 0.26 0.13 0.00
-6.2: 0.41 0.21 0.09 0.00
-6.0: 0.38 0.19 0.08 0.00
-5.8: 0.36 0.18 0.07 0.00
-5.6: 0.43 0.21 0.09 0.00
-5.4: 0.54 0.27 0.12 0.00
-5.2: 0.66 0.33 0.15 0.00
-5.0: 0.81 0.42 0.17 0.00
-4.8: 0.72 0.37 0.16 0.00
-4.6: 0.63 0.33 0.15 0.00
-4.4: 0.57 0.30 0.13 0.00
-4.2: 0.67 0.36 0.14 0.00
-4.0: 0.86 0.48 0.16 0.00
-3.8: 0.55 0.32 0.07 0.00
-3.6: 0.39 0.24 0.03 0.00
-3.4: 0.32 0.20 0.03 0.00
-3.2: 0.88 0.58 0.05 0.01
-3.0: 0.82 0.55 0.03 0.01
-2.8: 0.82 0.56 0.02 0.01
-2.6: 0.99 0.71 0.02 0.01
-2.4: 1.06 0.77 0.02 0.01
-2.2: 0.86 0.57 0.01 0.06
-2.0: 0.81 0.39 0.01 0.18
-1.8: 1.12 0.40 0.01 0.37
-1.6: 1.00 0.33 0.01 0.37
-1.4: 0.54 0.11 0.00 0.26
-1.2: 0.54 0.04 0.00 0.32
-1.0: 0.79 0.02 0.00 0.53
-0.8: 1.09 0.02 0.00 0.75
-0.6: 0.92 0.01 0.00 0.66
-0.4: 0.38 0.00 0.00 0.28
-0.2: 0.18 0.00 0.00 0.14
0.0: 0.10 0.00 0.00 0.08
0.2: 0.01 0.00 0.00 0.00
1.0: 0.02 0.00 0.01 0.00
1.2: 0.05 0.01 0.03 0.00
1.4: 0.17 0.03 0.10 0.00
1.6: 0.23 0.05 0.13 0.00
1.8: 0.35 0.07 0.20 0.00
2.0: 0.20 0.04 0.12 0.00
2.2: 0.33 0.07 0.20 0.00
2.4: 0.53 0.13 0.30 0.00
2.6: 0.47 0.12 0.26 0.00
2.8: 0.70 0.18 0.39 0.00
3.0: 0.87 0.23 0.49 0.00
3.2: 1.02 0.26 0.58 0.00
3.4: 0.56 0.15 0.32 0.00
3.6: 0.17 0.04 0.10 0.00
3.8: 0.03 0.01 0.01 0.00
4.0: 0.14 0.04 0.08 0.00
4.2: 0.15 0.04 0.08 0.00
4.4: 0.06 0.01 0.04 0.00
4.6: 0.04 0.01 0.02 0.00
4.8: 0.17 0.03 0.10 0.00
5.0: 0.17 0.03 0.09 0.00
5.2: 0.19 0.04 0.09 0.00
5.4: 0.41 0.09 0.19 0.00
5.6: 0.32 0.07 0.15 0.00
5.8: 0.36 0.08 0.17 0.00
6.0: 0.15 0.03 0.07 0.00
6.2: 0.20 0.04 0.09 0.00
6.4: 0.38 0.09 0.18 0.00
6.6: 0.26 0.06 0.09 0.00
6.8: 0.20 0.05 0.07 0.00
7.0: 0.18 0.03 0.05 0.00
7.2: 0.32 0.06 0.10 0.00
7.4: 0.38 0.08 0.14 0.00
7.6: 0.43 0.10 0.16 0.00
7.8: 0.30 0.05 0.06 0.00

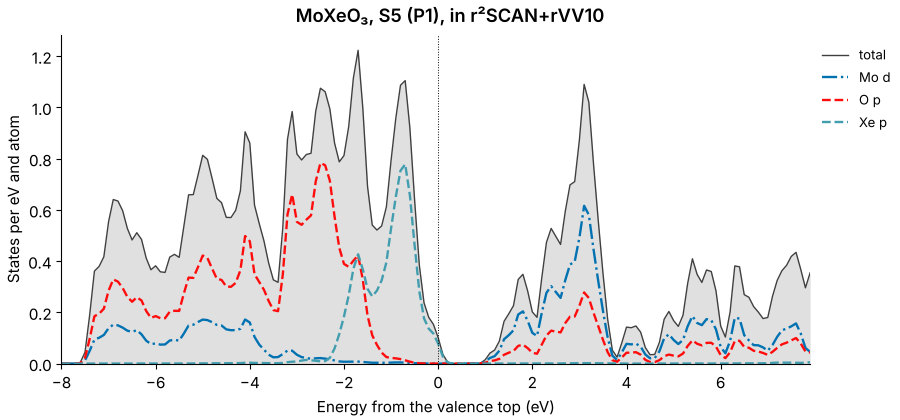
Density of states of S5, smeared by 0.1 eV. The gap on the k-mesh is 1.14 eV. The valence top has most weight on Xe p, and the conduction bottom on Mo d. No bands along a path were calculated for this cell of 40 atoms.

S51, an ordered state, has 30 atoms in the cell that was calculated.
Relaxed:
P-1; a 5.332, b 8.297, c 17.754, α 77.3, β 87.2, γ 74.4
Mo 2i 0.205 0.234 0.085
Mo 2i 0.461 0.433 0.915
Mo 2i 0.872 0.900 0.084
Xe 2i 0.744 0.091 0.312
Xe 2i 0.948 0.508 0.660
Xe 2i 0.365 0.779 0.471
O 2i 0.233 0.175 0.181
O 2i 0.434 0.486 0.819
O 2i 0.572 0.056 0.072
O 2i 0.095 0.610 0.928
O 2i 0.421 0.390 0.054
O 2i 0.246 0.276 0.948
O 2i 0.905 0.837 0.180
O 2i 0.240 0.723 0.070
O 2i 0.087 0.057 0.053
Mo has 5 O at 1.67–2.15 Å, not counting any longer bonds.
By those neighbours, the Mo polyhedra share corners with one another and form sheets; no two Xe share an anion. All the bonds between cations and anions together form isolated groups and sheets.
Volume 24.61 Å³/atom. Energy +6.1 meV/atom above DFT's lowest, where the learned potential had +3.7 above its own lowest of these.
On the final k-mesh, 5×3×2, the largest force is 0.043 eV/Å.
The gap is 1.50 eV, and direct.
The valence top lies at Γ, and is 99% Xe p. Its inverse masses along x, y and z are 0.22, 0.66 and 0.00 per electron mass.
The conduction bottom lies at Γ, and is 70% Mo d and 27% O p. Its inverse masses along x, y and z are 1.63, 1.58 and 0.00 per electron mass.
The relaxation and the bands in r²SCAN+rVV10 took 1935 s on 60 CPU cores (Intel(R) Xeon(R) Processor).
In our DFT code, on that code's own k-mesh, r²SCAN without rVV10 gives a gap of 1.51 eV and the hybrid with 29.2% exact exchange 3.40 eV. That share is 1/ε∞, with ε∞ = 3.42 from r²SCAN's linear response for S206, since this one's own ε∞ wasn't calculated. Adding the shift gives 3.39 eV.

S6, an ordered state, has 30 atoms in the cell that was calculated.
Its relaxation, from the learned potential's structure, with the volume in Å³/atom, the pressure in GPa, the largest force in eV/Å and the energy in meV/atom above the last step's:
21.702 +0.38 0.487 +8.24
21.332 +0.69 0.497 +8.30
21.513 0.00 0.063 +5.91
21.514 +0.02 0.013 +5.84
21.514 -0.07 0.122 +0.48
21.160 +0.22 0.115 +0.71
21.536 -0.02 0.045 +0.03
21.511 +0.01 0.007 0.00
Relaxed:
P-1; a 3.925, b 11.015, c 14.925, α 90.1, β 90.4, γ 90.0
Mo 2i 0.425 0.415 0.096
Mo 2i 0.572 0.250 0.900
Mo 2i 0.577 0.084 0.097
Xe 2i 0.498 0.250 0.424
Xe 2i 0.016 0.432 0.640
Xe 2i 0.010 0.932 0.361
O 2i 0.473 0.409 0.207
O 2i 0.521 0.250 0.789
O 2i 0.983 0.416 0.082
O 2i 0.014 0.250 0.914
O 2i 0.505 0.250 0.057
O 2i 0.497 0.417 0.937
O 2i 0.533 0.092 0.208
O 2i 0.018 0.084 0.082
O 2i 0.496 0.917 0.064
Mo has 4 or 5 O at 1.67–2.20 Å (uncounted ones from 2.20).
By those neighbours, the Mo polyhedra share corners with one another and form sheets; no two Xe share an anion. All the bonds between cations and anions together form isolated groups and sheets.

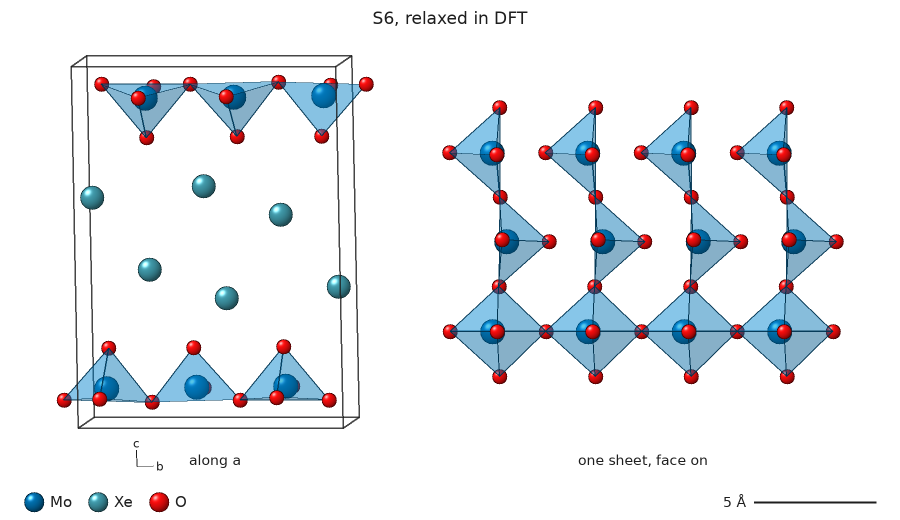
S6, relaxed in DFT, seen along a (left) and as one sheet, face on (right), with its conventional cell outlined. Polyhedra are drawn round Mo.

Volume 21.51 Å³/atom. Energy +4.3 meV/atom above DFT's lowest, where the learned potential had +1.4 above its own lowest of these.
On the final k-mesh, 6×2×2, the largest force is 0.006 eV/Å.
The gap is 0.81 eV, and direct.
The valence top lies at Γ, and is 100% Xe p. Its inverse masses along x, y and z are 2.29, 0.08 and 0.00 per electron mass.
The conduction bottom lies at Γ, and is 74% Mo d and 21% O p. Its inverse masses along x, y and z are 2.05, 1.56 and 0.00 per electron mass.
The relaxation and the bands in r²SCAN+rVV10 took 3656 s on 60 CPU cores (AMD EPYC).
In our DFT code, on that code's own k-mesh, r²SCAN without rVV10 gives a gap of 0.82 eV and the hybrid with 29.2% exact exchange 2.65 eV. That share is 1/ε∞, with ε∞ = 3.42 from r²SCAN's linear response for S206, since this one's own ε∞ wasn't calculated. Adding the shift gives 2.65 eV.
The bands nearest the valence top, in eV from it:
Γ: -0.46 -0.41 -0.27 -0.26 -0.21 -0.17 -0.17 0.00 0.81 0.96 1.78 1.82 2.13 2.25 2.38 2.40
X: -0.46 -0.41 -0.27 -0.26 -0.21 -0.17 -0.17 0.00 0.81 0.96 1.78 1.82 2.13 2.26 2.38 2.39
Y: -0.63 -0.63 -0.38 -0.38 -0.22 -0.21 -0.04 -0.04 1.02 1.10 1.44 1.50 2.29 2.48 2.50 2.52
Z: -0.93 -0.93 -0.84 -0.82 -0.81 -0.73 -0.65 -0.63 2.43 2.46 2.49 2.50 2.74 2.81 2.95 3.03
R_2: -0.94 -0.94 -0.85 -0.84 -0.78 -0.78 -0.50 -0.50 2.36 2.40 2.67 2.74 2.84 2.86 3.10 3.13
T_2: -0.94 -0.94 -0.83 -0.83 -0.77 -0.77 -0.50 -0.50 2.36 2.40 2.67 2.74 2.84 2.86 3.10 3.13
U_2: -0.94 -0.93 -0.86 -0.83 -0.82 -0.73 -0.66 -0.62 2.44 2.46 2.49 2.50 2.74 2.81 2.95 3.03
V_2: -0.63 -0.63 -0.38 -0.38 -0.22 -0.22 -0.04 -0.04 1.02 1.10 1.44 1.50 2.29 2.48 2.50 2.52
0.5 of the way from Γ to X: -0.46 -0.41 -0.27 -0.26 -0.21 -0.17 -0.17 0.00 0.81 0.96 1.78 1.82 2.13 2.26 2.38 2.40
0.5 of the way from Y to Γ: -0.52 -0.44 -0.38 -0.29 -0.25 -0.18 -0.10 -0.01 0.93 1.00 1.56 1.74 2.15 2.32 2.43 2.55
0.5 of the way from Γ to Z: -0.93 -0.92 -0.89 -0.88 -0.73 -0.71 -0.38 -0.35 1.77 1.88 2.19 2.21 2.40 2.44 2.52 2.58
0.5 of the way from R_2 to Γ: -1.02 -0.95 -0.88 -0.73 -0.72 -0.68 -0.46 -0.37 1.77 1.84 2.12 2.20 2.42 2.48 2.59 2.63
0.5 of the way from Γ to T_2: -1.01 -0.95 -0.88 -0.73 -0.72 -0.68 -0.46 -0.37 1.77 1.84 2.12 2.20 2.42 2.48 2.59 2.63
0.5 of the way from U_2 to Γ: -0.93 -0.91 -0.89 -0.88 -0.73 -0.72 -0.38 -0.35 1.77 1.87 2.19 2.21 2.40 2.44 2.52 2.58
0.5 of the way from Γ to V_2: -0.52 -0.44 -0.38 -0.29 -0.25 -0.18 -0.10 -0.01 0.93 1.00 1.56 1.74 2.15 2.32 2.43 2.55
The density of states per eV and atom, smeared by 0.1 eV, against the energy in eV from the valence top. An orbital's share counts only what lies in the atoms' spheres. Energies with no states are left out. Columns: total, O p, Mo d, Xe p.
-7.6: 0.01 0.00 0.00 0.00
-7.4: 0.17 0.09 0.05 0.00
-7.2: 0.36 0.19 0.10 0.00
-7.0: 0.49 0.26 0.13 0.00
-6.8: 0.57 0.29 0.14 0.00
-6.6: 0.60 0.29 0.14 0.00
-6.4: 0.59 0.29 0.15 0.00
-6.2: 0.35 0.18 0.08 0.00
-6.0: 0.34 0.17 0.07 0.00
-5.8: 0.41 0.20 0.09 0.00
-5.6: 0.43 0.21 0.09 0.00
-5.4: 0.58 0.29 0.12 0.00
-5.2: 0.73 0.38 0.17 0.00
-5.0: 0.77 0.39 0.18 0.00
-4.8: 0.54 0.27 0.12 0.00
-4.6: 0.67 0.35 0.15 0.00
-4.4: 0.76 0.40 0.17 0.00
-4.2: 0.62 0.33 0.12 0.00
-4.0: 0.70 0.39 0.12 0.00
-3.8: 0.50 0.29 0.07 0.00
-3.6: 0.49 0.30 0.06 0.00
-3.4: 0.57 0.36 0.05 0.00
-3.2: 0.74 0.48 0.04 0.01
-3.0: 0.75 0.50 0.03 0.01
-2.8: 0.87 0.60 0.02 0.02
-2.6: 0.95 0.67 0.02 0.02
-2.4: 1.02 0.72 0.02 0.03
-2.2: 0.95 0.58 0.01 0.11
-2.0: 1.06 0.46 0.01 0.28
-1.8: 1.06 0.36 0.01 0.36
-1.6: 0.92 0.34 0.01 0.30
-1.4: 0.47 0.14 0.00 0.20
-1.2: 0.57 0.07 0.00 0.33
-1.0: 0.84 0.03 0.01 0.56
-0.8: 1.01 0.02 0.00 0.70
-0.6: 0.76 0.01 0.00 0.54
-0.4: 0.48 0.00 0.00 0.35
-0.2: 0.24 0.00 0.00 0.18
0.0: 0.08 0.00 0.00 0.06
0.2: 0.01 0.00 0.00 0.00
0.8: 0.03 0.01 0.02 0.00
1.0: 0.06 0.01 0.04 0.00
1.2: 0.06 0.01 0.03 0.00
1.4: 0.19 0.04 0.11 0.00
1.6: 0.08 0.02 0.05 0.00
1.8: 0.14 0.03 0.08 0.00
2.0: 0.16 0.04 0.09 0.00
2.2: 0.34 0.08 0.19 0.00
2.4: 0.72 0.17 0.41 0.00
2.6: 0.70 0.17 0.39 0.00
2.8: 0.76 0.20 0.43 0.00
3.0: 0.81 0.21 0.46 0.00
3.2: 0.95 0.25 0.54 0.00
3.4: 0.51 0.13 0.30 0.00
3.6: 0.16 0.04 0.09 0.00
3.8: 0.06 0.02 0.03 0.00
4.0: 0.17 0.05 0.09 0.00
4.2: 0.15 0.04 0.08 0.00
4.4: 0.03 0.01 0.02 0.00
4.6: 0.03 0.00 0.02 0.00
4.8: 0.12 0.02 0.07 0.00
5.0: 0.17 0.03 0.10 0.00
5.2: 0.14 0.03 0.08 0.00
5.4: 0.29 0.06 0.14 0.00
5.6: 0.43 0.09 0.20 0.00
5.8: 0.36 0.08 0.16 0.00
6.0: 0.23 0.05 0.11 0.00
6.2: 0.20 0.04 0.09 0.00
6.4: 0.35 0.08 0.17 0.00
6.6: 0.27 0.07 0.10 0.00
6.8: 0.25 0.06 0.09 0.00
7.0: 0.17 0.04 0.06 0.00
7.2: 0.32 0.06 0.10 0.00
7.4: 0.40 0.09 0.15 0.00

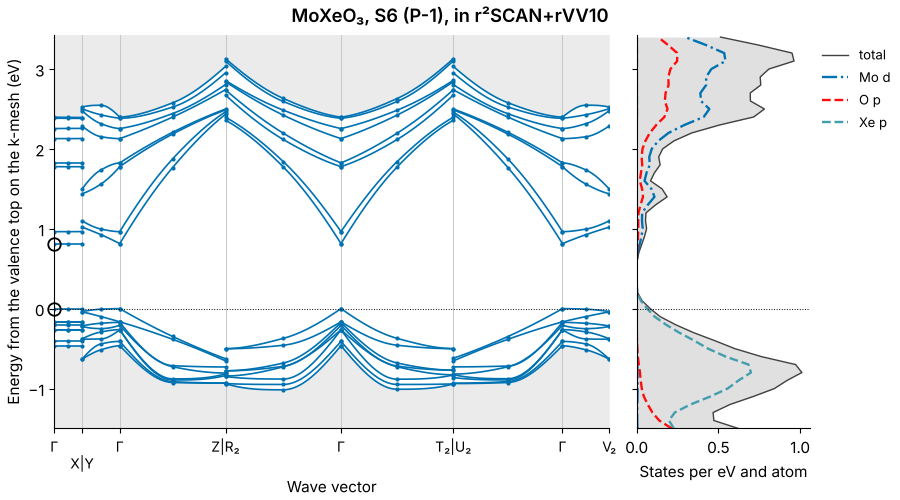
Bands and density of states of S6, in its cell of 30 atoms. The gap is 0.81 eV and direct. The valence top lies at Γ with most weight on Xe p, and the conduction bottom at Γ with most on Mo d. Dots are calculated levels and lines join them in order of energy; only 16 bands round the valence top were kept, and any others lie in the grey areas. Rings mark the band edges.

S62, an ordered state of polymorph S51, has 30 atoms in the cell that was calculated.
Relaxed:
P-1; a 5.330, b 8.304, c 17.647, α 99.4, β 90.3, γ 105.6
Mo 2i 0.783 0.742 0.915
Mo 2i 0.551 0.925 0.085
Mo 2i 0.116 0.408 0.916
Xe 2i 0.205 0.605 0.682
Xe 2i 0.098 0.987 0.326
Xe 2i 0.538 0.267 0.535
O 2i 0.741 0.692 0.820
O 2i 0.592 0.972 0.180
O 2i 0.418 0.563 0.929
O 2i 0.916 0.103 0.071
O 2i 0.572 0.896 0.946
O 2i 0.761 0.771 0.053
O 2i 0.072 0.358 0.821
O 2i 0.750 0.230 0.930
O 2i 0.906 0.563 0.947
Mo has 5 O at 1.67–2.15 Å, not counting any longer bonds.
By those neighbours, the Mo polyhedra share corners with one another and form sheets; no two Xe share an anion. All the bonds between cations and anions together form isolated groups and sheets.
Volume 24.71 Å³/atom. Energy +6.9 meV/atom above DFT's lowest, where the learned potential had +4.2 above its own lowest of these.
On the final k-mesh, 5×3×2, the largest force is 0.026 eV/Å.
The gap is 1.45 eV, and direct.
The valence top lies at Γ, and is 100% Xe p. Its inverse masses along x, y and z are 0.36, 0.99 and 0.00 per electron mass.
The conduction bottom lies at Γ, and is 70% Mo d and 27% O p. Its inverse masses along x, y and z are 1.63, 1.58 and 0.00 per electron mass.
The relaxation and the bands in r²SCAN+rVV10 took 898 s on 60 CPU cores (AMD EPYC).
In our DFT code, on that code's own k-mesh, r²SCAN without rVV10 gives a gap of 1.46 eV and the hybrid with 29.2% exact exchange 3.35 eV. That share is 1/ε∞, with ε∞ = 3.42 from r²SCAN's linear response for S206, since this one's own ε∞ wasn't calculated. Adding the shift gives 3.34 eV.

S63, an ordered state, has 40 atoms in the cell that was calculated.
Relaxed:
P1; a 5.339, b 10.679, c 17.703, α 104.8, β 93.9, γ 93.2
Mo 0.377 0.369 0.916
Mo 0.101 0.352 0.087
Mo 0.876 0.620 0.918
Mo 0.601 0.603 0.089
Mo 0.377 0.867 0.917
Mo 0.101 0.854 0.090
Mo 0.876 0.118 0.915
Mo 0.601 0.105 0.087
Xe 0.737 0.814 0.514
Xe 0.289 0.581 0.628
Xe 0.685 0.391 0.377
Xe 0.283 0.005 0.690
Xe 0.177 0.673 0.324
Xe 0.239 0.159 0.491
Xe 0.693 0.967 0.315
Xe 0.799 0.300 0.680
O 0.334 0.338 0.818
O 0.148 0.378 0.184
O 0.105 0.513 0.929
O 0.374 0.209 0.070
O 0.599 0.526 0.949
O 0.881 0.194 0.053
O 0.828 0.595 0.821
O 0.643 0.633 0.186
O 0.605 0.764 0.935
O 0.872 0.459 0.076
O 0.097 0.778 0.951
O 0.377 0.447 0.056
O 0.331 0.825 0.820
O 0.150 0.885 0.187
O 0.105 0.011 0.927
O 0.376 0.711 0.075
O 0.598 0.024 0.947
O 0.882 0.696 0.058
O 0.826 0.087 0.818
O 0.647 0.147 0.185
O 0.602 0.262 0.930
O 0.872 0.960 0.077
O 0.096 0.276 0.947
O 0.378 0.948 0.058
Mo has 5 O at 1.67–2.16 Å, not counting any longer bonds.
By those neighbours, the Mo polyhedra share corners with one another and form sheets; no two Xe share an anion. All the bonds between cations and anions together form isolated groups and sheets.
Volume 24.27 Å³/atom. Energy +6.5 meV/atom above DFT's lowest, where the learned potential had +4.2 above its own lowest of these.
On the final k-mesh, 5×3×2, the largest force is 0.039 eV/Å.
The gap is 1.47 eV, and direct to within rounding.
The valence top lies at k = (0.000, 0.000, 0.500) in the calculated cell's axes, and is 99% Xe p. Its inverse masses along x, y and z are 0.27, 0.94 and 0.02 per electron mass.
The conduction bottom lies at k = (0.000, 0.000, 0.000) in the calculated cell's axes, and is 70% Mo d and 27% O p. Its inverse masses along x, y and z are 1.57, 1.54 and 0.00 per electron mass.
The relaxation and the bands in r²SCAN+rVV10 took 2534 s on 60 CPU cores (Intel(R) Xeon(R) Processor).
In our DFT code, on that code's own k-mesh, r²SCAN without rVV10 gives a gap of 1.48 eV and the hybrid with 29.2% exact exchange 3.37 eV. That share is 1/ε∞, with ε∞ = 3.42 from r²SCAN's linear response for S206, since this one's own ε∞ wasn't calculated. Adding the shift gives 3.35 eV.

S69, an ordered state, has 40 atoms in the cell that was calculated.
Relaxed:
P1; a 5.335, b 10.685, c 17.818, α 76.2, β 84.4, γ 86.8
Mo 0.392 0.552 0.086
Mo 0.117 0.706 0.916
Mo 0.892 0.303 0.085
Mo 0.616 0.459 0.916
Mo 0.392 0.054 0.083
Mo 0.116 0.209 0.914
Mo 0.891 0.805 0.085
Mo 0.617 0.958 0.914
Xe 0.216 0.022 0.678
Xe 0.322 0.164 0.322
Xe 0.761 0.946 0.500
Xe 0.271 0.755 0.352
Xe 0.183 0.637 0.647
Xe 0.250 0.365 0.499
Xe 0.693 0.318 0.688
Xe 0.802 0.468 0.311
O 0.343 0.502 0.183
O 0.164 0.747 0.820
O 0.118 0.421 0.072
O 0.387 0.842 0.928
O 0.612 0.420 0.055
O 0.894 0.838 0.946
O 0.851 0.252 0.181
O 0.663 0.513 0.820
O 0.620 0.170 0.071
O 0.889 0.589 0.932
O 0.115 0.173 0.051
O 0.396 0.590 0.949
O 0.342 0.003 0.179
O 0.160 0.258 0.817
O 0.118 0.923 0.068
O 0.388 0.343 0.927
O 0.612 0.922 0.051
O 0.893 0.339 0.946
O 0.845 0.767 0.181
O 0.667 0.003 0.817
O 0.620 0.669 0.075
O 0.891 0.091 0.927
O 0.113 0.672 0.056
O 0.397 0.091 0.944
Mo has 5 O at 1.67–2.16 Å, not counting any longer bonds.
By those neighbours, the Mo polyhedra share corners with one another and form sheets; no two Xe share an anion. All the bonds between cations and anions together form isolated groups and sheets.
Volume 24.53 Å³/atom. Energy +7.0 meV/atom above DFT's lowest, where the learned potential had +4.5 above its own lowest of these.
On the final k-mesh, 5×3×2, the largest force is 0.038 eV/Å.
The gap is 1.45 eV, and direct to within rounding.
The valence top lies at k = (0.000, 0.000, 0.500) in the calculated cell's axes, and is 99% Xe p. Its inverse masses along x, y and z are 0.23, 1.10 and 0.02 per electron mass.
The conduction bottom lies at k = (0.000, 0.000, 0.000) in the calculated cell's axes, and is 70% Mo d and 27% O p. Its inverse masses along x, y and z are 1.57, 1.54 and 0.00 per electron mass.
The relaxation and the bands in r²SCAN+rVV10 took 1472 s on 60 CPU cores (AMD EPYC).
In our DFT code, on that code's own k-mesh, r²SCAN without rVV10 gives a gap of 1.47 eV and the hybrid with 29.2% exact exchange 3.35 eV. That share is 1/ε∞, with ε∞ = 3.42 from r²SCAN's linear response for S206, since this one's own ε∞ wasn't calculated. Adding the shift gives 3.34 eV.

S7, an ordered state, has 30 atoms in the cell that was calculated.
Its relaxation, from the learned potential's structure, with the volume in Å³/atom, the pressure in GPa, the largest force in eV/Å and the energy in meV/atom above the last step's:
21.694 +0.37 0.498 +8.39
21.324 +0.68 0.507 +8.47
21.523 -0.01 0.065 +6.08
21.531 +0.02 0.012 +5.99
21.531 -0.07 0.125 +0.49
21.180 +0.21 0.121 +0.70
21.530 -0.02 0.042 +0.04
21.511 +0.01 0.010 0.00
Relaxed:
Pc; a 3.925, b 14.928, c 11.015, α 90.0, β 90.0, γ 90.0
Mo 2a 0.527 0.403 0.073
Mo 2a 0.525 0.600 0.238
Mo 2a 0.375 0.404 0.404
Xe 2a 0.463 0.076 0.238
Xe 2a 0.949 0.861 0.056
Xe 2a 0.976 0.860 0.420
O 2a 0.482 0.292 0.080
O 2a 0.477 0.711 0.238
O 2a 0.969 0.417 0.072
O 2a 0.967 0.586 0.239
O 2a 0.455 0.443 0.238
O 2a 0.456 0.563 0.071
O 2a 0.421 0.293 0.397
O 2a 0.933 0.419 0.404
O 2a 0.448 0.564 0.406
Mo has 4 or 5 O at 1.67–2.20 Å (uncounted ones from 2.20).
By those neighbours, the Mo polyhedra share corners with one another and form sheets; no two Xe share an anion. All the bonds between cations and anions together form isolated groups and sheets.

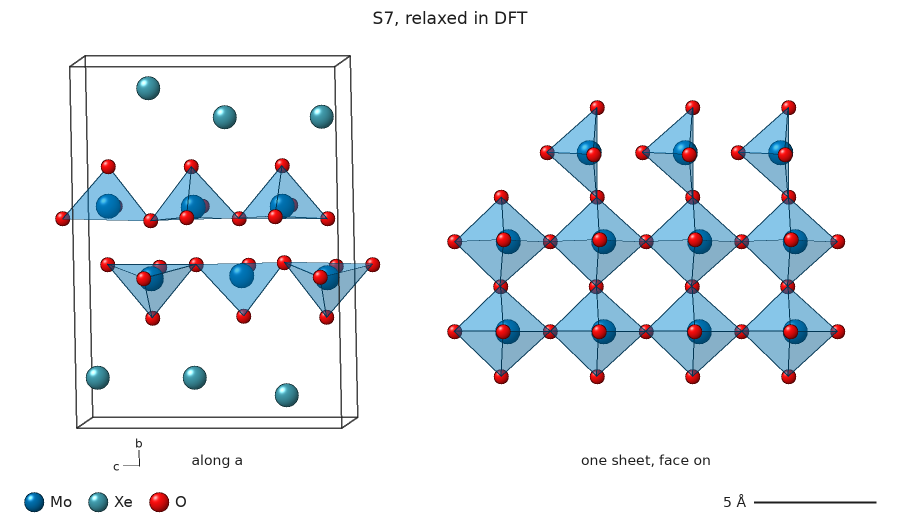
S7, relaxed in DFT, seen along a (left) and as one sheet, face on (right), with its conventional cell outlined. Polyhedra are drawn round Mo.

Volume 21.51 Å³/atom. Energy +4.3 meV/atom above DFT's lowest, where the learned potential had +1.5 above its own lowest of these.
On the final k-mesh, 6×2×2, the largest force is 0.013 eV/Å.
The gap is 0.78 eV, and direct to within 0.005 eV.
The valence top lies at Γ, and is 100% Xe p. Its inverse masses along x, y and z are 2.30, 0.01 and 0.08 per electron mass.
The conduction bottom lies at k = (0.000, 0.000, 0.000) in the calculated cell's axes, and is 75% Mo d and 21% O p. Its inverse masses along x, y and z are 2.09, 0.01 and 1.90 per electron mass.
The relaxation and the bands in r²SCAN+rVV10 took 3337 s on 60 CPU cores (AMD EPYC).
In our DFT code, on that code's own k-mesh, r²SCAN without rVV10 gives a gap of 0.79 eV and the hybrid with 29.2% exact exchange 2.62 eV. That share is 1/ε∞, with ε∞ = 3.42 from r²SCAN's linear response for S206, since this one's own ε∞ wasn't calculated. Adding the shift gives 2.61 eV.
The bands nearest the valence top, in eV from it:
Γ: -0.46 -0.41 -0.27 -0.27 -0.21 -0.17 -0.17 0.00 0.78 0.98 1.69 2.01 2.01 2.20 2.44 2.45
Z: -0.46 -0.41 -0.27 -0.27 -0.21 -0.17 -0.17 0.00 0.78 0.98 1.69 2.01 2.01 2.20 2.44 2.45
D: -0.64 -0.64 -0.38 -0.38 -0.22 -0.22 -0.04 -0.04 1.07 1.07 1.44 1.44 2.37 2.37 2.54 2.54
B: -0.64 -0.64 -0.38 -0.38 -0.22 -0.22 -0.04 -0.04 1.07 1.07 1.44 1.44 2.37 2.37 2.54 2.54
A: -0.94 -0.94 -0.83 -0.83 -0.77 -0.77 -0.50 -0.50 2.37 2.37 2.70 2.70 2.86 2.86 3.12 3.12
E: -0.94 -0.94 -0.85 -0.85 -0.78 -0.78 -0.51 -0.51 2.37 2.37 2.70 2.70 2.86 2.86 3.12 3.12
C_2: -0.94 -0.94 -0.87 -0.83 -0.82 -0.73 -0.66 -0.62 2.43 2.45 2.49 2.50 2.73 2.83 2.94 3.02
Y_2: -0.94 -0.93 -0.84 -0.82 -0.81 -0.73 -0.66 -0.63 2.43 2.45 2.49 2.50 2.73 2.83 2.94 3.02
0.5 of the way from Γ to Z: -0.46 -0.41 -0.27 -0.27 -0.21 -0.17 -0.17 0.00 0.78 0.98 1.69 2.01 2.01 2.20 2.44 2.45
0.5 of the way from Z to D: -0.52 -0.44 -0.38 -0.29 -0.25 -0.18 -0.10 -0.01 0.91 1.02 1.49 1.76 2.20 2.24 2.51 2.54
0.5 of the way from D to B: -0.64 -0.64 -0.38 -0.38 -0.22 -0.22 -0.04 -0.04 1.07 1.07 1.44 1.44 2.37 2.37 2.54 2.54
0.5 of the way from B to Γ: -0.52 -0.44 -0.38 -0.29 -0.25 -0.18 -0.10 -0.01 0.91 1.02 1.49 1.76 2.20 2.24 2.51 2.53
0.5 of the way from Γ to A: -1.01 -0.95 -0.89 -0.73 -0.72 -0.68 -0.46 -0.37 1.76 1.85 2.08 2.19 2.45 2.45 2.59 2.66
0.5 of the way from A to E: -0.94 -0.94 -0.84 -0.84 -0.78 -0.78 -0.51 -0.51 2.37 2.37 2.70 2.70 2.86 2.86 3.12 3.12
0.5 of the way from E to Z: -1.03 -0.95 -0.88 -0.73 -0.73 -0.68 -0.46 -0.37 1.76 1.85 2.08 2.19 2.44 2.45 2.59 2.66
0.5 of the way from Z to C_2: -0.93 -0.92 -0.89 -0.88 -0.73 -0.72 -0.39 -0.35 1.74 1.89 2.14 2.26 2.37 2.44 2.51 2.59
0.5 of the way from C_2 to Y_2: -0.94 -0.93 -0.85 -0.82 -0.82 -0.73 -0.66 -0.63 2.43 2.45 2.49 2.50 2.73 2.83 2.94 3.02
0.5 of the way from Y_2 to Γ: -0.93 -0.92 -0.90 -0.88 -0.73 -0.72 -0.39 -0.35 1.74 1.89 2.14 2.26 2.37 2.44 2.51 2.59
The density of states per eV and atom, smeared by 0.1 eV, against the energy in eV from the valence top. An orbital's share counts only what lies in the atoms' spheres. Energies with no states are left out. Columns: total, O p, Mo d, Xe p.
-7.6: 0.01 0.01 0.00 0.00
-7.4: 0.18 0.09 0.05 0.00
-7.2: 0.37 0.19 0.10 0.00
-7.0: 0.50 0.26 0.13 0.00
-6.8: 0.56 0.28 0.13 0.00
-6.6: 0.61 0.30 0.15 0.00
-6.4: 0.58 0.29 0.14 0.00
-6.2: 0.34 0.17 0.08 0.00
-6.0: 0.34 0.17 0.07 0.00
-5.8: 0.43 0.21 0.09 0.00
-5.6: 0.40 0.20 0.09 0.00
-5.4: 0.58 0.30 0.12 0.00
-5.2: 0.78 0.40 0.18 0.00
-5.0: 0.74 0.37 0.17 0.00
-4.8: 0.52 0.27 0.12 0.00
-4.6: 0.72 0.38 0.16 0.00
-4.4: 0.70 0.37 0.16 0.00
-4.2: 0.67 0.36 0.13 0.00
-4.0: 0.66 0.37 0.12 0.00
-3.8: 0.51 0.29 0.07 0.00
-3.6: 0.47 0.29 0.06 0.00
-3.4: 0.60 0.38 0.05 0.00
-3.2: 0.73 0.48 0.04 0.01
-3.0: 0.76 0.51 0.03 0.01
-2.8: 0.87 0.60 0.02 0.02
-2.6: 0.96 0.68 0.02 0.02
-2.4: 0.99 0.70 0.02 0.03
-2.2: 0.94 0.58 0.01 0.11
-2.0: 1.07 0.47 0.01 0.28
-1.8: 1.06 0.36 0.01 0.36
-1.6: 0.90 0.33 0.01 0.30
-1.4: 0.47 0.14 0.00 0.20
-1.2: 0.57 0.07 0.00 0.33
-1.0: 0.84 0.03 0.01 0.56
-0.8: 1.01 0.02 0.00 0.70
-0.6: 0.76 0.01 0.00 0.54
-0.4: 0.47 0.00 0.00 0.35
-0.2: 0.23 0.00 0.00 0.18
0.0: 0.08 0.00 0.00 0.06
0.2: 0.01 0.00 0.00 0.00
0.8: 0.03 0.00 0.02 0.00
1.0: 0.06 0.01 0.04 0.00
1.2: 0.06 0.01 0.04 0.00
1.4: 0.18 0.04 0.11 0.00
1.6: 0.10 0.02 0.06 0.00
1.8: 0.12 0.03 0.07 0.00
2.0: 0.16 0.04 0.09 0.00
2.2: 0.35 0.08 0.20 0.00
2.4: 0.70 0.17 0.40 0.00
2.6: 0.72 0.18 0.41 0.00
2.8: 0.80 0.21 0.45 0.00
3.0: 0.80 0.20 0.45 0.00
3.2: 0.91 0.24 0.51 0.00
3.4: 0.51 0.13 0.29 0.00
3.6: 0.15 0.04 0.09 0.00
3.8: 0.06 0.02 0.03 0.00
4.0: 0.17 0.05 0.09 0.00
4.2: 0.15 0.04 0.08 0.00
4.4: 0.03 0.01 0.02 0.00
4.6: 0.03 0.01 0.02 0.00
4.8: 0.11 0.02 0.06 0.00
5.0: 0.18 0.03 0.10 0.00
5.2: 0.14 0.03 0.07 0.00
5.4: 0.28 0.06 0.14 0.00
5.6: 0.44 0.10 0.21 0.00
5.8: 0.37 0.09 0.17 0.00
6.0: 0.20 0.05 0.09 0.00
6.2: 0.21 0.05 0.10 0.00
6.4: 0.35 0.08 0.17 0.00
6.6: 0.26 0.06 0.10 0.00
6.8: 0.23 0.05 0.08 0.00
7.0: 0.19 0.04 0.06 0.00
7.2: 0.32 0.06 0.10 0.00
7.4: 0.40 0.09 0.15 0.00
7.6: 0.29 0.06 0.09 0.00
7.8: 0.35 0.07 0.10 0.00
8.0: 0.35 0.05 0.05 0.00
8.2: 0.50 0.05 0.04 0.01
8.4: 0.45 0.03 0.02 0.01
8.6: 0.43 0.02 0.01 0.01
8.8: 0.44 0.02 0.01 0.02
9.0: 0.38 0.02 0.01 0.01
9.2: 0.45 0.02 0.01 0.02
9.4: 0.37 0.02 0.01 0.01

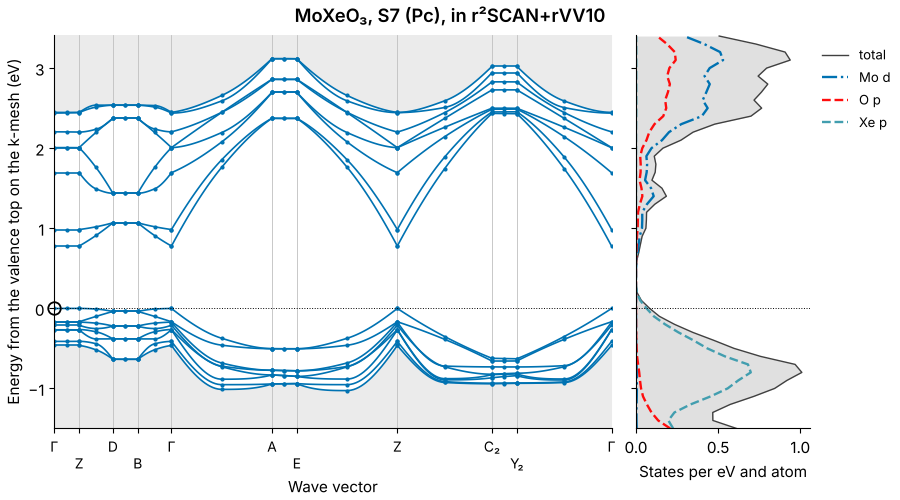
Bands and density of states of S7, in its cell of 30 atoms. The gap is 0.78 eV and direct. The valence top lies at Γ with most weight on Xe p, and the conduction bottom at Γ with most on Mo d. Dots are calculated levels and lines join them in order of energy; only 16 bands round the valence top were kept, and any others lie in the grey areas. A ring marks the valence top.

S8, an ordered state, has 60 atoms in the cell that was calculated.
Its relaxation, from the learned potential's structure, with the volume in Å³/atom, the pressure in GPa, the largest force in eV/Å and the energy in meV/atom above the last step's:
22.300 +0.33 0.521 +7.68
22.000 +0.57 0.530 +7.73
22.094 +0.02 0.085 +5.18
22.312 -0.23 0.244 +5.55
22.099 +0.05 0.030 +5.00
22.117 -0.02 0.028 +4.99
22.117 -0.11 0.138 +0.41
21.832 +0.10 0.134 +0.57
22.127 0.00 0.046 +0.02
22.142 0.00 0.014 0.00
Relaxed:
P1; a 3.929, b 16.527, c 22.013, α 68.4, β 90.0, γ 89.0
Mo 0.549 0.598 0.924
Mo 0.404 0.410 0.226
Mo 0.550 0.600 0.090
Mo 0.404 0.408 0.894
Mo 0.551 0.595 0.757
Mo 0.405 0.410 0.059
Mo 0.551 0.594 0.425
Mo 0.407 0.404 0.728
Mo 0.551 0.592 0.593
Mo 0.405 0.407 0.392
Mo 0.549 0.598 0.258
Mo 0.407 0.403 0.561
Xe 0.966 0.157 0.212
Xe 0.484 0.919 0.916
Xe 0.966 0.154 0.535
Xe 0.470 0.094 0.067
Xe 0.484 0.908 0.588
Xe 0.471 0.090 0.390
Xe 0.984 0.123 0.723
Xe 0.989 0.846 0.441
Xe 0.965 0.157 0.891
Xe 0.987 0.851 0.769
Xe 0.988 0.853 0.104
Xe 0.485 0.909 0.259
O 0.495 0.706 0.895
O 0.456 0.302 0.258
O 0.992 0.585 0.927
O 0.962 0.424 0.222
O 0.473 0.563 0.017
O 0.482 0.445 0.133
O 0.498 0.707 0.058
O 0.456 0.300 0.929
O 0.992 0.585 0.094
O 0.962 0.422 0.890
O 0.473 0.566 0.183
O 0.482 0.439 0.802
O 0.499 0.703 0.724
O 0.459 0.302 0.087
O 0.993 0.581 0.762
O 0.962 0.424 0.056
O 0.473 0.563 0.850
O 0.481 0.447 0.966
O 0.500 0.702 0.395
O 0.461 0.296 0.757
O 0.994 0.580 0.430
O 0.965 0.417 0.724
O 0.474 0.558 0.519
O 0.482 0.439 0.635
O 0.498 0.700 0.565
O 0.459 0.300 0.417
O 0.993 0.579 0.596
O 0.963 0.421 0.389
O 0.474 0.556 0.686
O 0.481 0.446 0.299
O 0.495 0.706 0.232
O 0.459 0.295 0.592
O 0.992 0.584 0.262
O 0.964 0.417 0.557
O 0.474 0.560 0.352
O 0.482 0.438 0.468
Mo has 4 O at 1.67–1.95 Å.
By those neighbours, the Mo polyhedra share corners with one another and form chains; no two Xe share an anion. All the bonds between cations and anions together form isolated groups and chains.

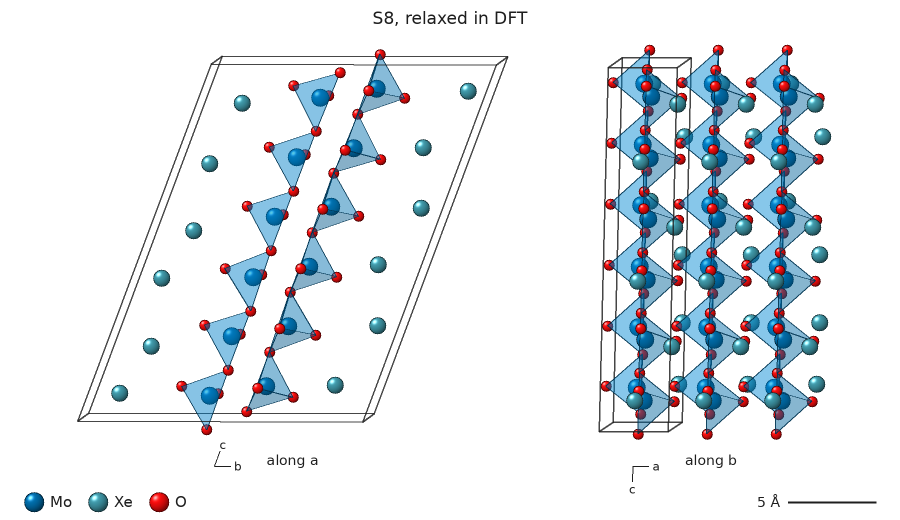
S8, relaxed in DFT, seen along a (left) and along b (right), with its conventional cell outlined. Polyhedra are drawn round Mo.

Volume 22.14 Å³/atom. Energy +5.3 meV/atom above DFT's lowest, where the learned potential had +1.6 above its own lowest of these.
On the final k-mesh, 6×2×1, the largest force is 0.015 eV/Å.
The gap is 1.15 eV, and direct to within rounding.
The valence top lies at k = (0.000, 0.500, 0.000) in the calculated cell's axes, and is 100% Xe p. Its inverse masses along x, y and z are 2.25, 0.02 and 0.13 per electron mass.
The conduction bottom lies at k = (0.000, 0.000, 0.000) in the calculated cell's axes, and is 66% Mo d and 30% O p, 2-fold degenerate or nearly so. Its inverse masses along x, y and z, as a mean over those bands, are 1.61, 0.14 and 0.87 per electron mass.
The relaxation and the bands in r²SCAN+rVV10 took 19292 s on 60 CPU cores (Intel(R) Xeon(R) Processor).
In our DFT code, on that code's own k-mesh, r²SCAN without rVV10 gives a gap of 1.15 eV and the hybrid with 29.2% exact exchange 3.02 eV. That share is 1/ε∞, with ε∞ = 3.42 from r²SCAN's linear response for S206, since this one's own ε∞ wasn't calculated. Adding the shift gives 3.01 eV.
The density of states per eV and atom, smeared by 0.1 eV, against the energy in eV from the valence top. An orbital's share counts only what lies in the atoms' spheres. Energies with no states are left out. Columns: total, O p, Mo d, Xe p.
-7.4: 0.18 0.09 0.05 0.00
-7.2: 0.38 0.19 0.10 0.00
-7.0: 0.55 0.28 0.14 0.00
-6.8: 0.63 0.32 0.15 0.00
-6.6: 0.53 0.26 0.13 0.00
-6.4: 0.52 0.26 0.13 0.00
-6.2: 0.41 0.21 0.09 0.00
-6.0: 0.38 0.18 0.08 0.00
-5.8: 0.36 0.18 0.08 0.00
-5.6: 0.43 0.21 0.09 0.00
-5.4: 0.52 0.27 0.11 0.00
-5.2: 0.66 0.34 0.15 0.00
-5.0: 0.82 0.42 0.17 0.00
-4.8: 0.73 0.37 0.16 0.00
-4.6: 0.63 0.33 0.15 0.00
-4.4: 0.57 0.30 0.13 0.00
-4.2: 0.68 0.37 0.14 0.00
-4.0: 0.86 0.47 0.16 0.00
-3.8: 0.55 0.32 0.07 0.00
-3.6: 0.39 0.24 0.03 0.00
-3.4: 0.32 0.20 0.03 0.00
-3.2: 0.87 0.58 0.05 0.01
-3.0: 0.83 0.56 0.04 0.01
-2.8: 0.81 0.56 0.02 0.02
-2.6: 0.97 0.70 0.02 0.01
-2.4: 1.07 0.78 0.02 0.01
-2.2: 0.89 0.58 0.01 0.07
-2.0: 0.86 0.39 0.01 0.21
-1.8: 1.13 0.39 0.01 0.39
-1.6: 0.96 0.33 0.01 0.34
-1.4: 0.59 0.12 0.00 0.29
-1.2: 0.49 0.04 0.00 0.29
-1.0: 0.82 0.02 0.00 0.55
-0.8: 1.09 0.02 0.00 0.76
-0.6: 0.79 0.01 0.00 0.57
-0.4: 0.43 0.00 0.00 0.32
-0.2: 0.19 0.00 0.00 0.15
0.0: 0.09 0.00 0.00 0.07
1.0: 0.01 0.00 0.01 0.00
1.2: 0.05 0.01 0.03 0.00
1.4: 0.16 0.03 0.09 0.00
1.6: 0.23 0.05 0.13 0.00
1.8: 0.35 0.07 0.20 0.00
2.0: 0.20 0.04 0.12 0.00
2.2: 0.34 0.07 0.20 0.00
2.4: 0.52 0.13 0.30 0.00
2.6: 0.47 0.12 0.26 0.00
2.8: 0.70 0.18 0.39 0.00
3.0: 0.89 0.23 0.50 0.00
3.2: 1.00 0.25 0.57 0.00
3.4: 0.55 0.15 0.32 0.00
3.6: 0.18 0.05 0.10 0.00
3.8: 0.03 0.01 0.02 0.00
4.0: 0.15 0.04 0.08 0.00
4.2: 0.15 0.04 0.08 0.00
4.4: 0.05 0.01 0.03 0.00
4.6: 0.04 0.01 0.02 0.00
4.8: 0.17 0.03 0.10 0.00
5.0: 0.17 0.03 0.09 0.00
5.2: 0.18 0.04 0.09 0.00
5.4: 0.40 0.09 0.18 0.00
5.6: 0.32 0.07 0.15 0.00
5.8: 0.36 0.08 0.17 0.00
6.0: 0.15 0.03 0.07 0.00
6.2: 0.20 0.04 0.09 0.00
6.4: 0.38 0.09 0.18 0.00
6.6: 0.25 0.06 0.09 0.00
6.8: 0.19 0.04 0.06 0.00
7.0: 0.17 0.03 0.05 0.00

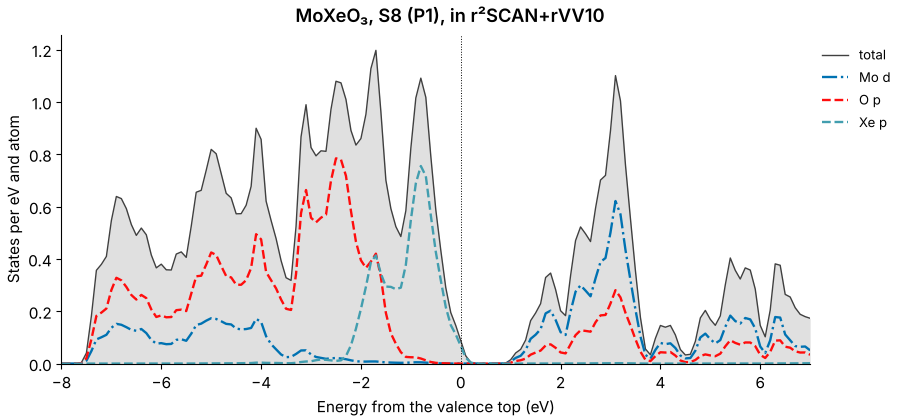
Density of states of S8, smeared by 0.1 eV. The gap on the k-mesh is 1.15 eV. The valence top has most weight on Xe p, and the conduction bottom on Mo d. No bands along a path were calculated for this cell of 60 atoms.

S9, an ordered state, has 40 atoms in the cell that was calculated.
Its relaxation, from the learned potential's structure, with the volume in Å³/atom, the pressure in GPa, the largest force in eV/Å and the energy in meV/atom above the last step's:
22.373 +0.35 0.520 +7.84
22.029 +0.62 0.526 +7.95
22.251 -0.03 0.058 +5.45
22.224 +0.01 0.018 +5.37
22.224 -0.08 0.120 +0.29
21.896 +0.17 0.121 +0.48
22.227 -0.01 0.036 0.00
Relaxed:
P1; a 3.924, b 7.326, c 31.140, α 96.6, β 90.6, γ 90.1
Mo 0.912 0.126 0.197
Mo 0.920 0.425 0.292
Mo 0.070 0.070 0.697
Mo 0.921 0.366 0.792
Mo 0.061 0.628 0.197
Mo 0.068 0.926 0.292
Mo 0.071 0.572 0.697
Mo 0.921 0.868 0.792
Xe 0.479 0.312 0.071
Xe 0.005 0.247 0.449
Xe 0.015 0.749 0.540
Xe 0.971 0.200 0.949
Xe 0.979 0.794 0.040
Xe 0.502 0.734 0.418
Xe 0.517 0.262 0.572
Xe 0.472 0.682 0.918
O 0.971 0.444 0.345
O 0.956 0.093 0.144
O 0.988 0.166 0.273
O 0.470 0.131 0.204
O 0.477 0.422 0.285
O 0.982 0.386 0.214
O 0.969 0.386 0.845
O 0.020 0.037 0.644
O 0.998 0.108 0.773
O 0.513 0.074 0.704
O 0.478 0.364 0.785
O 0.993 0.330 0.714
O 0.024 0.959 0.345
O 0.010 0.608 0.144
O 0.998 0.666 0.275
O 0.504 0.631 0.204
O 0.510 0.922 0.285
O 0.992 0.886 0.216
O 0.972 0.901 0.845
O 0.023 0.553 0.644
O 0.998 0.608 0.775
O 0.514 0.574 0.704
O 0.479 0.864 0.785
O 0.994 0.830 0.716
Mo has 5 O at 1.67–2.20 Å, not counting any longer bonds.
By those neighbours, the Mo polyhedra share corners with one another and form sheets; no two Xe share an anion. All the bonds between cations and anions together form isolated groups and sheets.

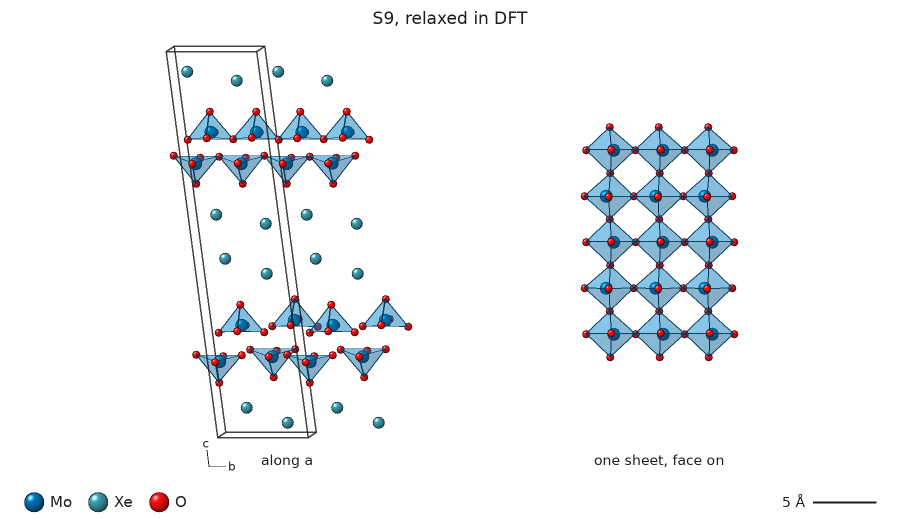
S9, relaxed in DFT, seen along a (left) and as one sheet, face on (right), with its conventional cell outlined. Polyhedra are drawn round Mo.

Volume 22.23 Å³/atom. Energy +4.6 meV/atom above DFT's lowest, where the learned potential had +1.7 above its own lowest of these.
On the final k-mesh, 6×3×1, the largest force is 0.038 eV/Å.
The gap is 0.61 eV, and direct.
The valence top lies at k = (0.000, 0.000, 0.000) in the calculated cell's axes, and is 100% Xe p, 2-fold degenerate or nearly so. Its inverse masses along x, y and z, as a mean over those bands, are 2.33, 0.21 and 0.00 per electron mass.
The conduction bottom lies at k = (0.000, 0.000, 0.000) in the calculated cell's axes, and is 79% Mo d and 17% O p. Its inverse masses along x, y and z are 2.30, 2.82 and 0.00 per electron mass.
The relaxation and the bands in r²SCAN+rVV10 took 5506 s on 60 CPU cores (Intel(R) Xeon(R) Processor).
In our DFT code, on that code's own k-mesh, r²SCAN without rVV10 gives a gap of 0.62 eV and the hybrid with 29.2% exact exchange 2.45 eV. That share is 1/ε∞, with ε∞ = 3.42 from r²SCAN's linear response for S206, since this one's own ε∞ wasn't calculated. Adding the shift gives 2.44 eV.
The density of states per eV and atom, smeared by 0.1 eV, against the energy in eV from the valence top. An orbital's share counts only what lies in the atoms' spheres. Energies with no states are left out. Columns: total, O p, Mo d, Xe p.
-7.6: 0.01 0.01 0.00 0.00
-7.4: 0.23 0.12 0.06 0.00
-7.2: 0.35 0.18 0.10 0.00
-7.0: 0.55 0.28 0.14 0.00
-6.8: 0.60 0.30 0.14 0.00
-6.6: 0.55 0.27 0.13 0.00
-6.4: 0.53 0.27 0.13 0.00
-6.2: 0.36 0.18 0.08 0.00
-6.0: 0.36 0.17 0.07 0.00
-5.8: 0.39 0.19 0.08 0.00
-5.6: 0.44 0.22 0.09 0.00
-5.4: 0.60 0.30 0.13 0.00
-5.2: 0.70 0.36 0.16 0.00
-5.0: 0.76 0.39 0.17 0.00
-4.8: 0.63 0.32 0.14 0.00
-4.6: 0.55 0.29 0.13 0.00
-4.4: 0.71 0.38 0.16 0.00
-4.2: 0.69 0.37 0.14 0.00
-4.0: 0.73 0.41 0.13 0.00
-3.8: 0.58 0.34 0.08 0.00
-3.6: 0.42 0.26 0.04 0.00
-3.4: 0.44 0.28 0.03 0.00
-3.2: 0.83 0.55 0.05 0.01
-3.0: 0.77 0.52 0.03 0.01
-2.8: 0.85 0.59 0.02 0.01
-2.6: 0.99 0.72 0.02 0.01
-2.4: 0.99 0.72 0.02 0.01
-2.2: 0.86 0.55 0.01 0.07
-2.0: 0.88 0.42 0.01 0.20
-1.8: 1.15 0.39 0.01 0.40
-1.6: 0.98 0.34 0.01 0.35
-1.4: 0.51 0.12 0.00 0.24
-1.2: 0.50 0.05 0.00 0.29
-1.0: 0.88 0.03 0.00 0.58
-0.8: 1.19 0.02 0.00 0.82
-0.6: 0.84 0.01 0.00 0.61
-0.4: 0.32 0.00 0.00 0.24
-0.2: 0.16 0.00 0.00 0.12
0.0: 0.09 0.00 0.00 0.07
0.6: 0.02 0.00 0.01 0.00
0.8: 0.01 0.00 0.01 0.00
1.0: 0.02 0.00 0.01 0.00
1.2: 0.09 0.02 0.05 0.00
1.4: 0.14 0.03 0.08 0.00
1.6: 0.19 0.04 0.11 0.00
1.8: 0.21 0.05 0.12 0.00
2.0: 0.17 0.04 0.10 0.00
2.2: 0.33 0.08 0.19 0.00
2.4: 0.65 0.15 0.37 0.00
2.6: 0.62 0.16 0.35 0.00
2.8: 0.72 0.19 0.40 0.00
3.0: 0.88 0.23 0.50 0.00
3.2: 0.94 0.24 0.54 0.00
3.4: 0.52 0.13 0.30 0.00
3.6: 0.15 0.04 0.09 0.00
3.8: 0.04 0.01 0.02 0.00
4.0: 0.16 0.05 0.09 0.00
4.2: 0.15 0.05 0.08 0.00
4.4: 0.04 0.01 0.02 0.00
4.6: 0.04 0.01 0.02 0.00
4.8: 0.15 0.03 0.09 0.00
5.0: 0.14 0.02 0.08 0.00
5.2: 0.18 0.04 0.09 0.00
5.4: 0.34 0.07 0.16 0.00
5.6: 0.39 0.09 0.19 0.00
5.8: 0.35 0.08 0.16 0.00
6.0: 0.17 0.04 0.08 0.00
6.2: 0.22 0.05 0.10 0.00
6.4: 0.35 0.08 0.16 0.00
6.6: 0.28 0.07 0.10 0.00
6.8: 0.23 0.06 0.08 0.00
7.0: 0.18 0.04 0.05 0.00
7.2: 0.34 0.07 0.11 0.00
7.4: 0.36 0.08 0.13 0.00
7.6: 0.34 0.07 0.11 0.00
7.8: 0.35 0.06 0.08 0.00

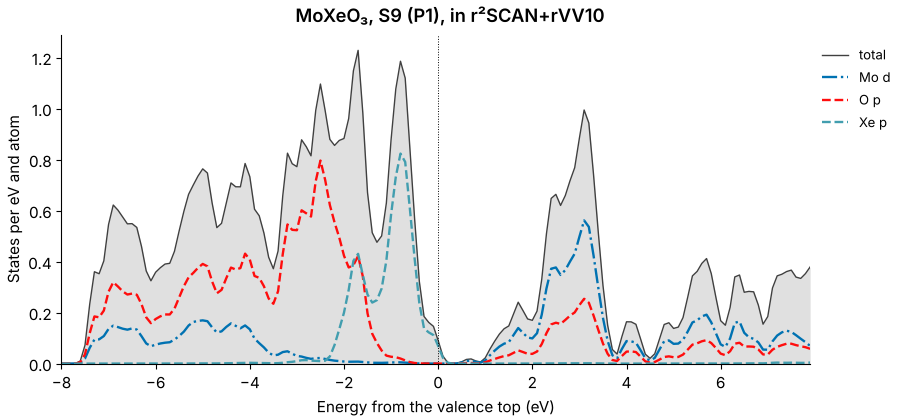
Density of states of S9, smeared by 0.1 eV. The gap on the k-mesh is 0.61 eV. The valence top has most weight on Xe p, and the conduction bottom on Mo d. No bands along a path were calculated for this cell of 40 atoms.
